# The electronic structure of Sr2HSN, state by state

The nominal charges in Sr2HSN are Sr +2, H +1, S -2 and N -3. A search with a learned interatomic potential found its low states, of which a few were chosen to stand for the rest. The states were relaxed in DFT (VASP 6.6.1, r²SCAN+rVV10, PAW, a cutoff of 600 eV, no spin-orbit coupling and no U), keeping their symmetry. They were picked by the potential's energies, as the lowest states of the close polymorphs and of some unlike ones, so some low states are left out. The relaxations used a coarser k-mesh than the final energies and bands. A structure is given by its space group, its conventional cell in Å and degrees, and one atom of each site, with its Wyckoff position and fractional coordinates. Wave vectors and meshes refer to the primitive cell that was calculated, which isn't always the one printed. An atom's neighbours are those within 1.2 times the distance of its nearest, with each distance scaled by the two atoms' covalent radii, and any within the sum of those radii.

S1, an ordered state, has 20 atoms in the cell that was calculated.
Its relaxation, from the learned potential's structure, with the volume in Å³/atom, the pressure in GPa, the largest force in eV/Å and the energy in meV/atom above the last step's:
19.081 +0.61 0.070 +0.80
19.466 -0.44 0.067 +0.72
19.279 -0.02 0.023 +0.01
19.261 +0.03 0.005 0.00
Relaxed:
Pnma; a 15.961, b 4.014, c 6.013, α 90.0, β 90.0, γ 90.0
Sr 4c 0.207 0.250 0.354
Sr 4c 0.934 0.250 0.248
H 4c 0.657 0.250 0.586
S 4c 0.426 0.250 0.749
N 4c 0.816 0.750 0.243
Sr has 5 or 6 S/N at 2.45–3.03 Å; H has 1 N at 1.04 Å.
By those neighbours, the Sr polyhedra share corners and edges with one another and form a three-dimensional network; no two H share an anion. All the bonds between cations and anions together form a three-dimensional network.

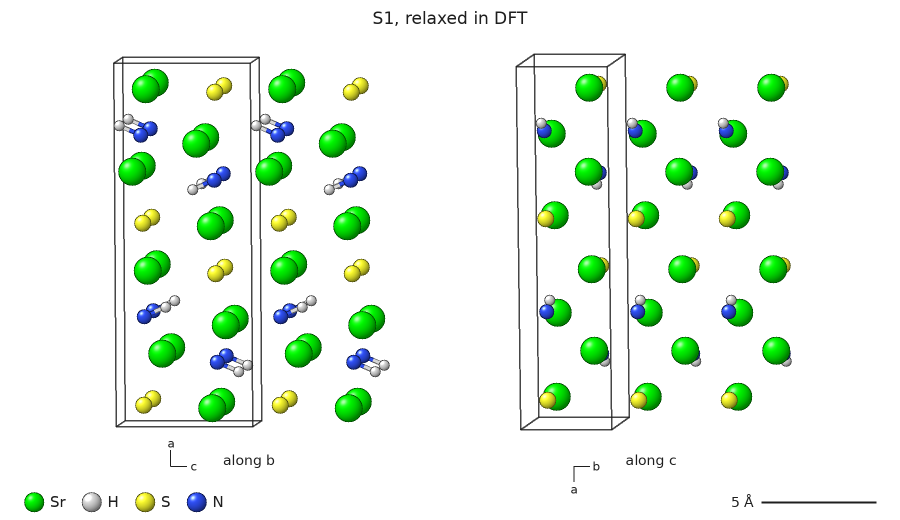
S1, relaxed in DFT, seen along b (left) and along c (right), with its conventional cell outlined. The bonds of Sr are left out.

Volume 19.26 Å³/atom. Energy 0.0 meV/atom above DFT's lowest, where the learned potential had 0.0 above its own lowest of these.
On the final k-mesh, 6×4×2, the largest force is 0.022 eV/Å.
The gap is 2.89 eV, and direct.
The valence top lies at Γ, and is 66% N p, 22% S p and 5% Sr d, 2-fold degenerate or nearly so. Its inverse masses along x, y and z, as a mean over those bands, are 1.55, 1.83 and 0.33 per electron mass.
The conduction bottom lies at Γ, and is 97% Sr d. Its inverse masses along x, y and z are 2.97, 3.07 and 0.77 per electron mass.
The relaxation and the bands in r²SCAN+rVV10 took 5.36 CPU core-hours.
In our DFT code, on that code's own k-mesh, r²SCAN without rVV10 gives a gap of 2.92 eV and the hybrid with 23.4% exact exchange 4.44 eV. That share is 1/ε∞, with ε∞ = 4.28 from r²SCAN's linear response for this state. Adding the shift gives 4.41 eV.
The r²SCAN and hybrid runs together took 0.12 CPU core-hours.
The bands nearest the valence top, in eV from it:
Γ: -0.12 -0.06 0.00 0.00 2.89 3.31 3.97 4.05
X: -0.25 -0.25 -0.09 -0.09 3.29 3.29 3.65 3.65
S: -0.33 -0.33 -0.33 -0.33 3.10 3.10 3.10 3.10
Y: -0.33 -0.33 -0.32 -0.32 3.00 3.00 3.22 3.22
Z: -0.13 -0.13 -0.11 -0.11 3.62 3.62 4.53 4.53
U: -0.29 -0.29 -0.17 -0.17 3.89 3.89 4.07 4.07
R: -0.36 -0.36 -0.36 -0.36 4.71 4.71 4.71 4.71
T: -0.37 -0.37 -0.36 -0.36 4.59 4.59 4.94 4.94
0.5 of the way from Γ to X: -0.15 -0.15 -0.09 -0.03 3.00 3.41 3.71 3.92
0.5 of the way from X to S: -0.37 -0.37 -0.27 -0.27 3.43 3.43 3.86 3.86
0.5 of the way from S to Y: -0.33 -0.33 -0.32 -0.32 3.03 3.03 3.19 3.19
0.5 of the way from Y to Γ: -0.33 -0.31 -0.30 -0.30 3.41 3.48 3.77 3.92
0.5 of the way from Γ to Z: -0.11 -0.10 -0.07 -0.05 3.08 3.96 4.01 4.27
0.5 of the way from Z to U: -0.21 -0.21 -0.13 -0.13 3.71 3.71 4.32 4.32
0.5 of the way from U to R: -0.46 -0.46 -0.33 -0.33 4.75 4.75 4.90 4.90
0.5 of the way from R to T: -0.37 -0.37 -0.36 -0.36 4.62 4.62 4.85 4.85
0.5 of the way from T to Z: -0.47 -0.47 -0.32 -0.32 4.63 4.63 4.89 4.89
0.5 of the way from X to U: -0.27 -0.27 -0.13 -0.13 3.47 3.47 4.06 4.06
0.5 of the way from Y to T: -0.35 -0.35 -0.33 -0.33 3.50 3.50 3.79 3.79
0.5 of the way from S to R: -0.34 -0.34 -0.34 -0.34 3.63 3.63 3.63 3.63
The density of states per eV and atom, smeared by 0.1 eV, against the energy in eV from the valence top. An orbital's share counts only what lies in the atoms' spheres. Energies with no states are left out. Columns: total, H s, N s, N p, S p, Sr d.
-4.2: 0.22 0.03 0.02 0.07 0.00 0.01
-4.0: 0.75 0.11 0.06 0.25 0.00 0.03
-3.8: 0.72 0.11 0.06 0.26 0.00 0.02
-3.6: 0.28 0.05 0.02 0.10 0.00 0.01
-3.4: 0.01 0.00 0.00 0.00 0.00 0.00
-2.6: 0.02 0.00 0.00 0.00 0.00 0.00
-2.4: 0.19 0.00 0.00 0.01 0.03 0.01
-2.2: 0.60 0.00 0.00 0.03 0.10 0.02
-2.0: 0.72 0.00 0.00 0.03 0.12 0.02
-1.8: 0.60 0.00 0.00 0.03 0.11 0.02
-1.6: 1.02 0.00 0.00 0.05 0.20 0.06
-1.4: 1.16 0.00 0.00 0.04 0.24 0.06
-1.2: 0.78 0.00 0.00 0.03 0.17 0.04
-1.0: 0.65 0.00 0.00 0.04 0.14 0.03
-0.8: 0.61 0.00 0.00 0.16 0.06 0.04
-0.6: 1.08 0.00 0.00 0.41 0.04 0.07
-0.4: 1.61 0.00 0.00 0.68 0.05 0.10
-0.2: 0.82 0.00 0.00 0.33 0.04 0.04
0.0: 0.16 0.00 0.00 0.06 0.01 0.01
2.8: 0.01 0.00 0.00 0.00 0.00 0.00
3.0: 0.06 0.00 0.00 0.00 0.00 0.02
3.2: 0.13 0.00 0.00 0.00 0.00 0.04
3.4: 0.12 0.00 0.00 0.00 0.00 0.04
3.6: 0.30 0.00 0.00 0.01 0.00 0.10
3.8: 0.34 0.00 0.00 0.01 0.00 0.11
4.0: 0.45 0.00 0.01 0.02 0.01 0.13
4.2: 0.33 0.00 0.00 0.01 0.00 0.10
4.4: 0.35 0.00 0.00 0.01 0.00 0.11
4.6: 0.51 0.00 0.01 0.02 0.01 0.16
4.8: 0.65 0.00 0.01 0.03 0.01 0.20
5.0: 0.73 0.00 0.01 0.04 0.01 0.21
5.2: 0.53 0.00 0.01 0.03 0.01 0.17
5.4: 0.58 0.00 0.01 0.03 0.01 0.18
5.6: 0.67 0.00 0.01 0.03 0.01 0.23
5.8: 0.64 0.00 0.01 0.03 0.01 0.22
6.0: 0.76 0.00 0.01 0.04 0.02 0.27

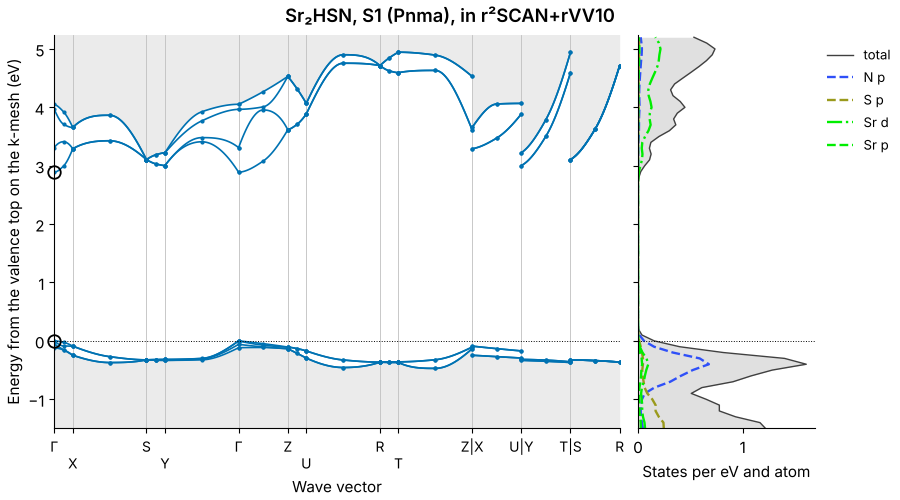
Bands and density of states of S1, in its cell of 20 atoms. The gap is 2.89 eV and direct. The valence top lies at Γ with most weight on N p, and the conduction bottom at Γ with most on Sr d. Dots are calculated levels and lines join them in order of energy; only 8 bands round the valence top were kept, and any others lie in the grey areas. Rings mark the band edges.

S11, an ordered state, has 10 atoms in the cell that was calculated.
Its relaxation, from the learned potential's structure, with the volume in Å³/atom, the pressure in GPa, the largest force in eV/Å and the energy in meV/atom above the last step's:
19.274 +0.46 0.060 +0.31
19.661 -0.42 0.068 +0.69
19.434 -0.12 0.022 +0.01
19.409 +0.03 0.004 0.00
Relaxed:
P21/m; a 5.991, b 4.031, c 8.078, α 90.0, β 95.8, γ 90.0
Sr 2e 0.734 0.750 0.367
Sr 2e 0.709 0.750 0.908
H 2e 0.867 0.250 0.185
S 2e 0.771 0.250 0.643
N 2e 0.703 0.250 0.133
Sr has 5 or 6 S/N at 2.45–3.02 Å; H has 1 N at 1.03 Å.
By those neighbours, the Sr polyhedra share corners and edges with one another and form a three-dimensional network; no two H share an anion. All the bonds between cations and anions together form a three-dimensional network.

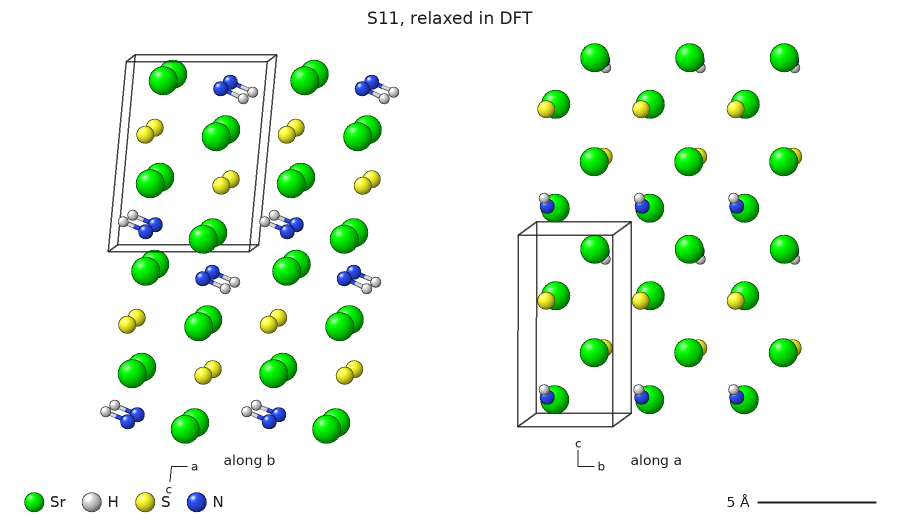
S11, relaxed in DFT, seen along b (left) and along a (right), with its conventional cell outlined. The bonds of Sr are left out.

Volume 19.41 Å³/atom. Energy +3.6 meV/atom above DFT's lowest, where the learned potential had +2.4 above its own lowest of these.
On the final k-mesh, 6×4×3, the largest force is 0.004 eV/Å.
The gap is 2.64 eV, and the smallest direct one 2.71 eV.
The valence top lies at Γ, and is 67% N p, 23% S p and 3% Sr f. Its inverse masses along x, y and z are 0.40, 3.20 and 1.26 per electron mass.
The conduction bottom lies at Z, and is 93% Sr d and 4% N p, 2-fold degenerate or nearly so. Its inverse masses along x, y and z, as a mean over those bands, are 2.24, 1.55 and 1.45 per electron mass.
The relaxation and the bands in r²SCAN+rVV10 took 1.53 CPU core-hours.
In our DFT code, on that code's own k-mesh, r²SCAN without rVV10 gives a gap of 2.73 eV and the hybrid with 23.4% exact exchange 4.25 eV. That share is 1/ε∞, with ε∞ = 4.27 from r²SCAN's linear response for S3, since this one's own ε∞ wasn't calculated. Adding the shift gives 4.15 eV.
The bands nearest the valence top, in eV from it:
Γ: -1.58 -1.11 -1.04 -1.04 -0.30 -0.20 -0.16 0.00 2.71 2.93 4.19 4.77 4.93 5.17 5.35 5.75
Z: -1.59 -1.59 -1.15 -1.15 -0.64 -0.64 -0.38 -0.38 2.64 2.64 4.44 4.44 5.83 5.83 6.12 6.12
D: -1.52 -1.52 -1.15 -1.15 -0.90 -0.90 -0.45 -0.45 3.18 3.18 3.78 3.78 5.26 5.26 6.34 6.34
B: -1.67 -1.07 -0.90 -0.81 -0.76 -0.76 -0.47 -0.47 3.57 3.88 4.04 4.25 4.80 5.36 5.37 5.42
A: -1.74 -1.42 -0.96 -0.91 -0.90 -0.76 -0.54 -0.51 4.04 4.60 4.63 4.91 4.91 5.70 6.14 6.32
E: -1.76 -1.76 -1.64 -1.64 -0.85 -0.85 -0.57 -0.57 4.91 4.91 5.04 5.04 5.19 5.19 5.77 5.77
C_2: -1.69 -1.69 -1.64 -1.64 -0.72 -0.72 -0.57 -0.57 4.43 4.43 5.12 5.12 5.50 5.50 6.22 6.22
Y_2: -1.74 -1.68 -1.20 -1.06 -0.33 -0.29 -0.27 -0.17 3.24 3.76 4.32 5.08 5.49 5.70 6.18 6.32
0.25 of the way from Γ to Z: -1.54 -1.13 -1.12 -1.05 -0.52 -0.37 -0.28 -0.28 3.12 3.13 4.11 4.51 4.85 5.05 5.42 5.73
0.5 of the way from Γ to Z: -1.53 -1.47 -1.44 -1.08 -0.69 -0.62 -0.48 -0.43 3.12 3.65 4.03 4.12 4.52 5.34 5.79 6.03
0.75 of the way from Γ to Z: -1.64 -1.56 -1.29 -1.06 -0.65 -0.64 -0.46 -0.44 2.74 2.96 4.30 4.42 5.33 5.75 5.86 6.05
0.25 of the way from Z to D: -1.58 -1.58 -1.15 -1.15 -0.66 -0.66 -0.39 -0.39 2.69 2.69 4.38 4.38 5.64 5.64 6.23 6.23
0.5 of the way from Z to D: -1.57 -1.57 -1.15 -1.15 -0.74 -0.74 -0.42 -0.42 2.84 2.84 4.21 4.21 5.42 5.42 6.31 6.31
0.75 of the way from Z to D: -1.54 -1.54 -1.15 -1.15 -0.85 -0.85 -0.45 -0.45 3.04 3.04 3.94 3.94 5.30 5.30 6.34 6.34
0.25 of the way from D to B: -1.69 -1.54 -1.31 -1.05 -0.89 -0.57 -0.48 -0.41 3.10 3.35 3.71 4.30 4.95 5.51 5.79 6.36
0.5 of the way from D to B: -1.58 -1.55 -1.39 -1.01 -0.69 -0.59 -0.38 -0.30 3.30 3.67 3.71 4.88 5.07 5.18 5.34 5.35
0.75 of the way from D to B: -1.64 -1.18 -1.11 -1.00 -0.70 -0.64 -0.42 -0.35 3.60 3.70 4.28 4.46 4.57 4.79 5.58 5.74
0.25 of the way from B to Γ: -1.60 -1.07 -0.95 -0.82 -0.69 -0.69 -0.48 -0.33 3.41 3.56 4.11 4.69 4.79 5.19 5.32 5.60
0.5 of the way from B to Γ: -1.58 -1.05 -1.03 -0.93 -0.50 -0.45 -0.40 -0.17 3.09 3.22 4.26 4.79 5.04 5.05 5.22 5.67
0.75 of the way from B to Γ: -1.58 -1.09 -1.04 -1.01 -0.33 -0.29 -0.24 -0.04 2.81 3.01 4.23 4.81 4.96 5.04 5.36 5.70
0.25 of the way from Γ to A: -1.56 -1.16 -1.09 -1.02 -0.35 -0.33 -0.28 -0.06 2.85 3.17 4.32 4.75 5.08 5.17 5.40 5.85
0.5 of the way from Γ to A: -1.54 -1.42 -1.05 -0.97 -0.67 -0.47 -0.42 -0.22 3.21 3.67 4.51 4.96 5.21 5.51 5.51 5.99
0.75 of the way from Γ to A: -1.70 -1.44 -0.97 -0.91 -0.89 -0.66 -0.52 -0.40 3.71 4.22 4.56 5.05 5.22 5.68 6.04 6.13
0.25 of the way from A to E: -1.77 -1.46 -1.19 -1.12 -0.83 -0.67 -0.52 -0.51 4.21 4.87 4.87 5.05 5.10 5.81 6.06 6.11
0.5 of the way from A to E: -1.82 -1.59 -1.50 -1.41 -0.74 -0.60 -0.58 -0.54 4.51 4.93 5.14 5.45 5.56 5.74 5.90 6.04
0.75 of the way from A to E: -1.83 -1.79 -1.61 -1.52 -0.77 -0.72 -0.64 -0.54 4.75 4.83 5.16 5.31 5.32 5.45 5.70 6.00
0.25 of the way from E to Z: -1.72 -1.72 -1.61 -1.61 -0.81 -0.81 -0.55 -0.55 4.12 4.12 4.82 4.82 5.77 5.77 6.19 6.19
0.5 of the way from E to Z: -1.63 -1.63 -1.48 -1.48 -0.73 -0.73 -0.50 -0.50 3.34 3.34 4.56 4.56 5.95 5.95 6.58 6.58
0.75 of the way from E to Z: -1.60 -1.60 -1.25 -1.25 -0.66 -0.66 -0.42 -0.42 2.82 2.82 4.46 4.46 5.85 5.85 6.33 6.33
0.25 of the way from Z to C_2: -1.60 -1.60 -1.25 -1.25 -0.65 -0.65 -0.40 -0.40 2.78 2.78 4.56 4.56 5.89 5.89 6.22 6.22
0.5 of the way from Z to C_2: -1.63 -1.63 -1.45 -1.45 -0.68 -0.68 -0.47 -0.47 3.21 3.21 4.87 4.87 6.04 6.04 6.38 6.38
0.75 of the way from Z to C_2: -1.67 -1.67 -1.59 -1.59 -0.71 -0.71 -0.54 -0.54 3.87 3.87 5.21 5.21 5.85 5.85 6.24 6.24
0.25 of the way from C_2 to Y_2: -1.81 -1.69 -1.58 -1.52 -0.76 -0.71 -0.67 -0.52 4.47 4.68 5.10 5.18 5.19 5.42 6.03 6.51
0.5 of the way from C_2 to Y_2: -1.73 -1.61 -1.43 -1.42 -0.74 -0.69 -0.62 -0.48 4.31 4.63 4.80 5.16 5.36 5.37 5.99 6.33
0.75 of the way from C_2 to Y_2: -1.69 -1.67 -1.24 -1.14 -0.50 -0.45 -0.43 -0.35 3.59 4.10 4.45 5.20 5.72 5.75 5.94 6.00
0.25 of the way from Y_2 to Γ: -1.73 -1.64 -1.19 -1.06 -0.31 -0.30 -0.27 -0.14 3.10 3.94 4.12 4.98 5.27 5.80 6.04 6.11
0.5 of the way from Y_2 to Γ: -1.69 -1.46 -1.16 -1.05 -0.30 -0.27 -0.24 -0.08 2.89 3.62 4.25 4.74 5.03 5.49 5.68 6.01
0.75 of the way from Y_2 to Γ: -1.62 -1.18 -1.12 -1.04 -0.30 -0.22 -0.20 -0.02 2.76 3.15 4.25 4.71 5.05 5.08 5.45 5.95
The density of states per eV and atom, smeared by 0.1 eV, against the energy in eV from the valence top. An orbital's share counts only what lies in the atoms' spheres. Energies with no states are left out. Columns: total, H s, N s, N p, S p, Sr d.
-4.4: 0.11 0.02 0.01 0.04 0.00 0.00
-4.2: 0.58 0.09 0.04 0.20 0.00 0.02
-4.0: 0.81 0.13 0.06 0.29 0.00 0.03
-3.8: 0.46 0.08 0.04 0.17 0.00 0.02
-3.6: 0.04 0.01 0.00 0.01 0.00 0.00
-2.8: 0.01 0.00 0.00 0.00 0.00 0.00
-2.6: 0.10 0.00 0.00 0.00 0.02 0.00
-2.4: 0.44 0.00 0.00 0.02 0.07 0.02
-2.2: 0.66 0.00 0.00 0.03 0.11 0.02
-2.0: 0.72 0.00 0.00 0.03 0.13 0.03
-1.8: 0.77 0.00 0.00 0.04 0.14 0.04
-1.6: 1.15 0.00 0.00 0.04 0.23 0.06
-1.4: 0.94 0.00 0.00 0.03 0.20 0.05
-1.2: 0.73 0.00 0.00 0.03 0.16 0.04
-1.0: 0.47 0.00 0.00 0.05 0.09 0.03
-0.8: 0.91 0.00 0.00 0.32 0.05 0.05
-0.6: 1.63 0.00 0.00 0.67 0.05 0.10
-0.4: 1.14 0.00 0.00 0.47 0.04 0.06
-0.2: 0.30 0.00 0.00 0.11 0.02 0.01
0.0: 0.04 0.00 0.00 0.01 0.00 0.00
2.6: 0.03 0.00 0.00 0.00 0.00 0.01
2.8: 0.07 0.00 0.00 0.00 0.00 0.02
3.0: 0.13 0.00 0.00 0.00 0.00 0.04
3.2: 0.14 0.00 0.00 0.00 0.00 0.04
3.4: 0.33 0.00 0.00 0.01 0.00 0.10
3.6: 0.36 0.00 0.00 0.01 0.00 0.11
3.8: 0.30 0.00 0.00 0.01 0.00 0.08
4.0: 0.35 0.00 0.00 0.01 0.01 0.11
4.2: 0.44 0.00 0.00 0.02 0.01 0.15
4.4: 0.50 0.00 0.00 0.02 0.01 0.15
4.6: 0.53 0.00 0.00 0.03 0.01 0.15
4.8: 0.41 0.00 0.00 0.02 0.01 0.12
5.0: 0.46 0.00 0.00 0.02 0.01 0.14
5.2: 0.78 0.00 0.01 0.04 0.01 0.24
5.4: 0.68 0.00 0.01 0.03 0.01 0.23
5.6: 0.60 0.00 0.01 0.02 0.01 0.23
5.8: 0.65 0.00 0.01 0.03 0.01 0.23
6.0: 0.67 0.00 0.01 0.03 0.02 0.22
6.2: 0.73 0.00 0.01 0.03 0.02 0.27
6.4: 0.82 0.00 0.01 0.03 0.02 0.32
6.6: 0.68 0.00 0.00 0.03 0.01 0.30
6.8: 0.84 0.00 0.00 0.03 0.02 0.39

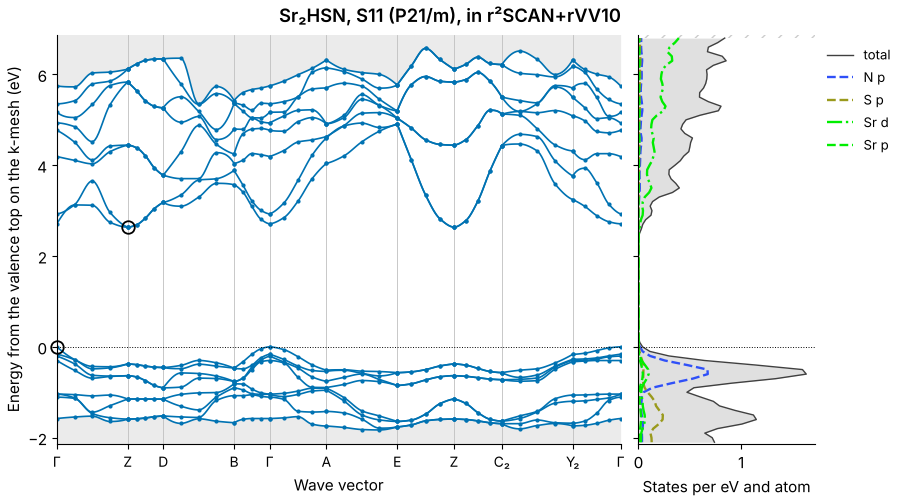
Bands and density of states of S11, in its cell of 10 atoms. The gap is 2.64 eV and indirect. The valence top lies at Γ with most weight on N p, and the conduction bottom at Z with most on Sr d. Dots are calculated levels and lines join them in order of energy; only 16 bands round the valence top were kept, and any others lie in the grey areas. Rings mark the band edges. The density of states is known only up to 6.8 eV, and is hatched above.

S114, an ordered state, has 40 atoms in the cell that was calculated.
Relaxed:
P1; a 6.072, b 7.990, c 16.155, α 90.3, β 91.0, γ 90.2
Sr 0.798 0.150 0.448
Sr 0.660 0.650 0.448
Sr 0.304 0.387 0.049
Sr 0.303 0.892 0.049
Sr 0.225 0.391 0.318
Sr 0.217 0.889 0.319
Sr 0.719 0.644 0.180
Sr 0.719 0.144 0.180
Sr 0.822 0.141 0.952
Sr 0.695 0.641 0.948
Sr 0.304 0.379 0.551
Sr 0.167 0.880 0.551
Sr 0.252 0.385 0.819
Sr 0.245 0.885 0.819
Sr 0.736 0.640 0.680
Sr 0.749 0.141 0.680
H 0.866 0.399 0.085
H 0.866 0.889 0.085
H 0.094 0.617 0.432
H 0.361 0.123 0.427
H 0.870 0.415 0.568
H 0.603 0.910 0.571
H 0.126 0.630 0.930
H 0.387 0.134 0.923
S 0.716 0.897 0.317
S 0.726 0.397 0.317
S 0.211 0.640 0.180
S 0.215 0.140 0.181
S 0.744 0.893 0.818
S 0.754 0.388 0.818
S 0.234 0.632 0.682
S 0.251 0.132 0.682
N 0.705 0.391 0.063
N 0.705 0.893 0.063
N 0.195 0.139 0.437
N 0.261 0.638 0.437
N 0.703 0.392 0.561
N 0.769 0.891 0.562
N 0.222 0.138 0.937
N 0.296 0.638 0.936
Sr has 5 or 6 S/N at 2.42–3.08 Å; H has 1 N at 1.03–1.04 Å.
By those neighbours, the Sr polyhedra share corners and edges with one another and form a three-dimensional network; no two H share an anion. All the bonds between cations and anions together form a three-dimensional network.
Volume 19.59 Å³/atom. Energy +9.7 meV/atom above DFT's lowest, where the learned potential had +9.2 above its own lowest of these.
On the final k-mesh, 4×3×2, the largest force is 0.059 eV/Å.
The gap is 2.76 eV, and direct.
The valence top lies at k = (0.000, 0.000, 0.000) in the calculated cell's axes, and is 66% N p, 23% S p, 4% Sr d and 3% Sr f. Its inverse masses along x, y and z are 0.30, 2.51 and 1.44 per electron mass.
The conduction bottom lies at k = (0.000, 0.000, 0.000) in the calculated cell's axes, and is 91% Sr d. Its inverse masses along x, y and z are 2.56, 0.90 and 0.37 per electron mass.
The relaxation and the bands in r²SCAN+rVV10 took 11.15 CPU core-hours.
In our DFT code, on that code's own k-mesh, r²SCAN without rVV10 gives a gap of 2.80 eV and the hybrid with 23.4% exact exchange 4.32 eV. That share is 1/ε∞, with ε∞ = 4.28 from r²SCAN's linear response for S1, since this one's own ε∞ wasn't calculated. Adding the shift gives 4.27 eV.

S139, an ordered state, has 20 atoms in the cell that was calculated.
Relaxed:
P21/c; a 8.100, b 6.052, c 7.982, α 90.0, β 90.6, γ 90.0
Sr 4e 0.897 0.817 0.134
Sr 4e 0.640 0.256 0.372
H 4e 0.139 0.884 0.398
S 4e 0.634 0.742 0.882
N 4e 0.123 0.717 0.377
Sr has 5 or 6 S/N at 2.42–3.04 Å; H has 1 N at 1.03 Å.
By those neighbours, the Sr polyhedra share corners and edges with one another and form a three-dimensional network; no two H share an anion. All the bonds between cations and anions together form a three-dimensional network.
Volume 19.56 Å³/atom. Energy +10.3 meV/atom above DFT's lowest, where the learned potential had +10.0 above its own lowest of these.
On the final k-mesh, 4×3×3, the largest force is 0.007 eV/Å.
The gap is 2.70 eV, and direct.
The valence top lies at Γ, and is 68% N p, 22% S p, 3% Sr d and 3% Sr f. Its inverse masses along x, y and z are 1.91, 0.33 and 2.24 per electron mass.
The conduction bottom lies at Γ, and is 91% Sr d. Its inverse masses along x, y and z are 0.49, 2.83 and 0.93 per electron mass.
The relaxation and the bands in r²SCAN+rVV10 took 3.55 CPU core-hours.
In our DFT code, on that code's own k-mesh, r²SCAN without rVV10 gives a gap of 2.74 eV and the hybrid with 23.4% exact exchange 4.26 eV. That share is 1/ε∞, with ε∞ = 4.27 from r²SCAN's linear response for S3, since this one's own ε∞ wasn't calculated. Adding the shift gives 4.21 eV.

S14, an ordered state, has 60 atoms in the cell that was calculated.
Its relaxation, from the learned potential's structure, with the volume in Å³/atom, the pressure in GPa, the largest force in eV/Å and the energy in meV/atom above the last step's:
19.156 +0.57 0.091 +0.72
19.541 -0.49 0.104 +0.65
19.353 -0.02 0.062 +0.01
19.342 -0.01 0.017 0.00
Relaxed:
Pm; a 6.026, b 8.013, c 24.035, α 90.0, β 90.9, γ 90.0
Sr 2c 0.033 0.750 0.958
Sr 1b 0.520 0.500 0.714
Sr 2c 0.124 0.750 0.806
Sr 1b 0.628 0.500 0.865
Sr 2c 0.011 0.750 0.625
Sr 1b 0.553 0.500 0.379
Sr 2c 0.964 0.752 0.470
Sr 1b 0.565 0.500 0.535
Sr 2c 0.054 0.750 0.290
Sr 1b 0.538 0.500 0.046
Sr 2c 0.145 0.750 0.139
Sr 1b 0.649 0.500 0.198
Sr 1a 0.515 0.000 0.714
Sr 1a 0.628 0.000 0.865
Sr 1a 0.555 0.000 0.379
Sr 1a 0.439 0.000 0.532
Sr 1a 0.538 0.000 0.046
Sr 1a 0.649 0.000 0.198
H 2c 0.682 0.752 0.775
H 1b 0.190 0.500 0.897
H 2c 0.401 0.745 0.442
H 1b 0.137 0.500 0.553
H 2c 0.703 0.750 0.107
H 1b 0.211 0.500 0.229
H 1a 0.190 0.000 0.897
H 1a 0.871 0.000 0.555
H 1a 0.211 0.000 0.230
S 2c 0.509 0.752 0.622
S 2c 0.529 0.750 0.954
S 1b 0.058 0.500 0.383
S 1b 0.018 0.500 0.717
S 1b 0.035 0.500 0.051
S 2c 0.551 0.750 0.286
S 1a 0.060 0.000 0.382
S 1a 0.011 0.000 0.718
S 1a 0.035 0.000 0.051
N 2c 0.526 0.750 0.792
N 1b 0.031 0.500 0.880
N 2c 0.561 0.751 0.458
N 1b 0.968 0.500 0.546
N 2c 0.547 0.750 0.125
N 1b 0.053 0.500 0.212
N 1a 0.031 0.000 0.880
N 1a 0.038 0.000 0.545
N 1a 0.053 0.000 0.212
Sr has 5 or 6 S/N at 2.44–3.04 Å; H has 1 N at 1.03–1.04 Å.
By those neighbours, the Sr polyhedra share corners and edges with one another and form a three-dimensional network; no two H share an anion. All the bonds between cations and anions together form a three-dimensional network.

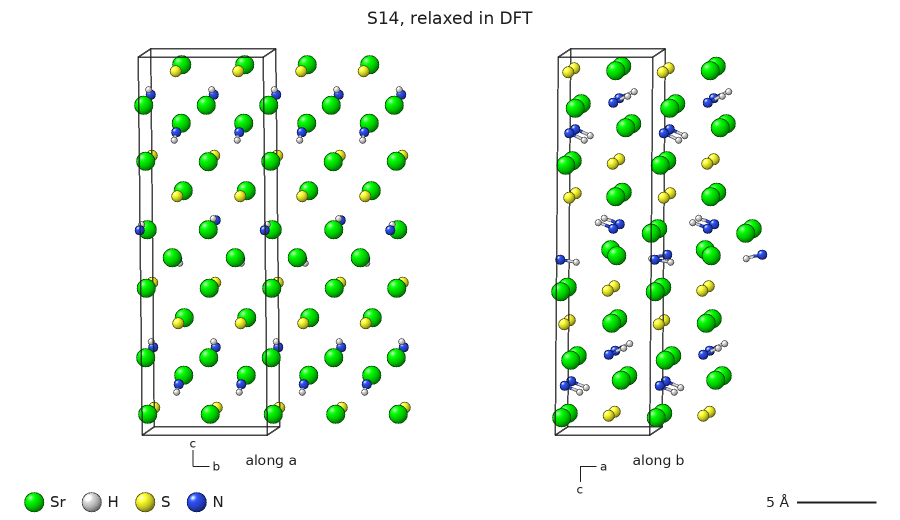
S14, relaxed in DFT, seen along a (left) and along b (right), with its conventional cell outlined. The bonds of Sr are left out.

Volume 19.34 Å³/atom. Energy +3.0 meV/atom above DFT's lowest, where the learned potential had +2.9 above its own lowest of these.
On the final k-mesh, 4×3×1, the largest force is 0.030 eV/Å.
The gap is 2.84 eV, and direct.
The valence top lies at k = (0.000, 0.000, 0.000) in the calculated cell's axes, and is 63% N p, 24% S p and 6% Sr d. Its inverse masses along x, y and z are 0.26, 2.98 and 0.83 per electron mass.
The conduction bottom lies at k = (0.000, 0.000, 0.000) in the calculated cell's axes, and is 96% Sr d. Its inverse masses along x, y and z are 0.98, 2.62 and 2.27 per electron mass.
The relaxation and the bands in r²SCAN+rVV10 took 31.17 CPU core-hours.
In our DFT code, on that code's own k-mesh, r²SCAN without rVV10 gives a gap of 2.88 eV and the hybrid with 23.4% exact exchange 4.40 eV. That share is 1/ε∞, with ε∞ = 4.28 from r²SCAN's linear response for S1, since this one's own ε∞ wasn't calculated. Adding the shift gives 4.36 eV.
The density of states per eV and atom, smeared by 0.1 eV, against the energy in eV from the valence top. An orbital's share counts only what lies in the atoms' spheres. Energies with no states are left out. Columns: total, H s, N s, N p, S p, Sr d.
-4.4: 0.03 0.00 0.00 0.01 0.00 0.00
-4.2: 0.34 0.05 0.03 0.11 0.00 0.01
-4.0: 0.77 0.12 0.06 0.27 0.00 0.03
-3.8: 0.63 0.10 0.05 0.22 0.00 0.02
-3.6: 0.21 0.03 0.02 0.08 0.00 0.01
-3.4: 0.01 0.00 0.00 0.00 0.00 0.00
-2.6: 0.02 0.00 0.00 0.00 0.00 0.00
-2.4: 0.24 0.00 0.00 0.01 0.04 0.01
-2.2: 0.60 0.00 0.00 0.03 0.10 0.02
-2.0: 0.75 0.00 0.00 0.03 0.13 0.03
-1.8: 0.56 0.00 0.00 0.03 0.10 0.02
-1.6: 1.02 0.00 0.00 0.05 0.20 0.06
-1.4: 1.17 0.00 0.00 0.04 0.24 0.06
-1.2: 0.75 0.00 0.00 0.02 0.16 0.04
-1.0: 0.62 0.00 0.00 0.04 0.13 0.03
-0.8: 0.69 0.00 0.00 0.19 0.07 0.04
-0.6: 1.28 0.00 0.00 0.49 0.05 0.08
-0.4: 1.49 0.00 0.00 0.63 0.04 0.09
-0.2: 0.68 0.00 0.00 0.27 0.04 0.03
0.0: 0.12 0.00 0.00 0.05 0.01 0.00
2.8: 0.02 0.00 0.00 0.00 0.00 0.01
3.0: 0.08 0.00 0.00 0.00 0.00 0.03
3.2: 0.12 0.00 0.00 0.00 0.00 0.04
3.4: 0.14 0.00 0.00 0.01 0.00 0.04
3.6: 0.35 0.00 0.00 0.01 0.00 0.12
3.8: 0.38 0.00 0.00 0.01 0.00 0.11
4.0: 0.37 0.00 0.01 0.01 0.00 0.10
4.2: 0.37 0.00 0.00 0.01 0.00 0.12
4.4: 0.41 0.00 0.00 0.02 0.01 0.13
4.6: 0.54 0.00 0.01 0.03 0.01 0.16
4.8: 0.61 0.00 0.01 0.03 0.01 0.18
5.0: 0.68 0.00 0.01 0.04 0.01 0.19
5.2: 0.48 0.00 0.01 0.02 0.01 0.15
5.4: 0.58 0.00 0.01 0.03 0.01 0.19
5.6: 0.73 0.00 0.01 0.03 0.01 0.26
5.8: 0.68 0.00 0.01 0.03 0.01 0.24
6.0: 0.70 0.00 0.01 0.03 0.02 0.24

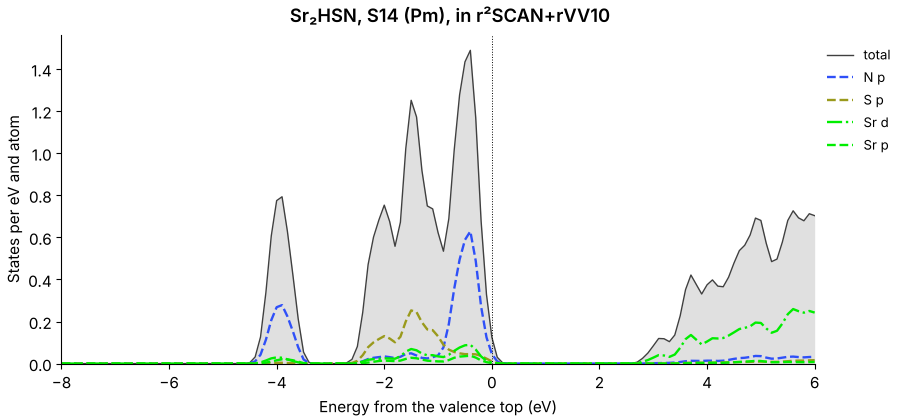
Density of states of S14, smeared by 0.1 eV. The gap on the k-mesh is 2.84 eV. The valence top has most weight on N p, and the conduction bottom on Sr d. No bands along a path were calculated for this cell of 60 atoms.

S153, an ordered state, has 20 atoms in the cell that was calculated.
Relaxed:
P21/c; a 8.993, b 6.054, c 7.980, α 90.0, β 115.8, γ 90.0
Sr 4e 0.640 0.254 0.948
Sr 4e 0.896 0.818 0.314
H 4e 0.138 0.885 0.173
S 4e 0.634 0.746 0.436
N 4e 0.878 0.217 0.316
Sr has 5 or 6 S/N at 2.42–3.03 Å; H has 1 N at 1.03 Å.
By those neighbours, the Sr polyhedra share corners and edges with one another and form a three-dimensional network; no two H share an anion. All the bonds between cations and anions together form a three-dimensional network.
Volume 19.57 Å³/atom. Energy +10.8 meV/atom above DFT's lowest, where the learned potential had +10.4 above its own lowest of these.
On the final k-mesh, 4×3×3, the largest force is 0.008 eV/Å.
The gap is 2.68 eV, and direct.
The valence top lies at Γ, and is 66% N p, 24% S p, 4% Sr d and 3% Sr f. Its inverse masses along x, y and z are 0.76, 0.30 and 3.43 per electron mass.
The conduction bottom lies at Γ, and is 35% Sr d, 27% Sr s, 15% N p, 11% N s and 6% S s. Its inverse masses along x, y and z are 1.32, 3.35 and 1.42 per electron mass.
The relaxation and the bands in r²SCAN+rVV10 took 3.29 CPU core-hours.
In our DFT code, on that code's own k-mesh, r²SCAN without rVV10 gives a gap of 2.74 eV and the hybrid with 23.7% exact exchange 4.27 eV. That share is 1/ε∞, with ε∞ = 4.22 from r²SCAN's linear response for this state. Adding the shift gives 4.21 eV.
The r²SCAN and hybrid runs together took 0.26 CPU core-hours.

S2, an ordered state, has 30 atoms in the cell that was calculated.
Its relaxation, from the learned potential's structure, with the volume in Å³/atom, the pressure in GPa, the largest force in eV/Å and the energy in meV/atom above the last step's:
19.081 +0.60 0.070 +0.78
19.465 -0.48 0.066 +0.73
19.272 -0.10 0.025 0.00
19.215 +0.13 0.012 +0.02
19.246 +0.04 0.006 0.00
Relaxed:
Pmn21; a 4.014, b 23.927, c 6.012, α 90.0, β 90.0, γ 90.0
Sr 2a 0.000 0.956 0.028
Sr 2a 0.500 0.710 0.527
Sr 2a 0.000 0.804 0.130
Sr 2a 0.500 0.862 0.631
Sr 2a 0.000 0.623 0.024
Sr 2a 0.000 0.471 0.921
H 2a 0.000 0.771 0.690
H 2a 0.500 0.895 0.191
H 2a 0.000 0.438 0.361
S 2a 0.000 0.618 0.526
S 2a 0.000 0.951 0.525
S 2a 0.500 0.716 0.025
N 2a 0.000 0.789 0.533
N 2a 0.500 0.878 0.033
N 2a 0.000 0.456 0.518
Sr has 5 or 6 S/N at 2.45–3.03 Å; H has 1 N at 1.04 Å.
By those neighbours, the Sr polyhedra share corners and edges with one another and form a three-dimensional network; no two H share an anion. All the bonds between cations and anions together form a three-dimensional network.

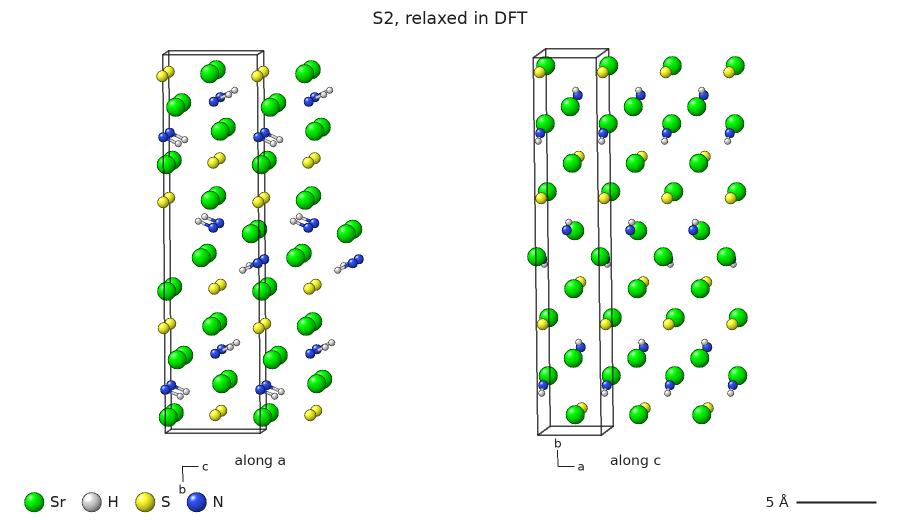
S2, relaxed in DFT, seen along a (left) and along c (right), with its conventional cell outlined. The bonds of Sr are left out.

Volume 19.25 Å³/atom. Energy +0.1 meV/atom above DFT's lowest, where the learned potential had 0.0 above its own lowest of these.
On the final k-mesh, 6×4×1, the largest force is 0.023 eV/Å.
The gap is 2.89 eV, and direct.
The valence top lies at Γ, and is 63% N p, 24% S p and 7% Sr d. Its inverse masses along x, y and z are 1.91, 0.69 and 0.23 per electron mass.
The conduction bottom lies at Γ, and is 97% Sr d. Its inverse masses along x, y and z are 3.06, 2.97 and 0.78 per electron mass.
The relaxation and the bands in r²SCAN+rVV10 took 894 s on 60 CPU cores (AMD EPYC).
In our DFT code, on that code's own k-mesh, r²SCAN without rVV10 gives a gap of 2.92 eV and the hybrid with 23.4% exact exchange 4.44 eV. That share is 1/ε∞, with ε∞ = 4.27 from r²SCAN's linear response for S3, since this one's own ε∞ wasn't calculated. Adding the shift gives 4.40 eV.
The bands nearest the valence top, in eV from it:
Γ: -0.33 -0.33 -0.14 -0.14 -0.12 -0.05 -0.01 0.00 2.89 3.32 3.54 3.56 3.81 3.87 4.05 4.13
X: -0.57 -0.57 -0.34 -0.34 -0.32 -0.32 -0.31 -0.31 3.01 3.01 3.16 3.16 3.17 3.17 4.38 4.38
S: -0.63 -0.63 -0.34 -0.34 -0.33 -0.33 -0.31 -0.31 3.05 3.05 3.06 3.06 3.22 3.22 4.32 4.32
Y: -0.22 -0.20 -0.18 -0.18 -0.16 -0.13 -0.04 -0.04 3.07 3.08 3.49 3.51 3.91 4.04 4.04 4.26
Z: -0.35 -0.35 -0.26 -0.26 -0.13 -0.13 -0.11 -0.11 3.62 3.62 4.11 4.11 4.27 4.27 4.84 4.84
U: -0.69 -0.69 -0.37 -0.37 -0.36 -0.36 -0.35 -0.35 4.63 4.63 4.72 4.72 4.95 4.95 5.00 5.00
R: -0.71 -0.71 -0.37 -0.37 -0.36 -0.36 -0.35 -0.35 4.62 4.62 4.75 4.75 4.85 4.85 5.10 5.10
T: -0.28 -0.28 -0.25 -0.25 -0.20 -0.20 -0.14 -0.14 3.75 3.75 3.83 3.83 4.52 4.52 4.79 4.79
0.5 of the way from Γ to X: -0.43 -0.43 -0.36 -0.35 -0.31 -0.30 -0.28 -0.27 3.40 3.45 3.45 3.76 3.91 3.91 4.25 4.29
0.5 of the way from X to S: -0.59 -0.59 -0.34 -0.34 -0.33 -0.33 -0.31 -0.31 3.02 3.02 3.11 3.11 3.21 3.21 4.34 4.34
0.5 of the way from S to Y: -0.43 -0.41 -0.36 -0.36 -0.33 -0.30 -0.27 -0.27 3.41 3.41 3.48 3.81 3.83 3.94 4.28 4.28
0.5 of the way from Y to Γ: -0.29 -0.25 -0.18 -0.13 -0.10 -0.09 -0.05 -0.01 2.94 3.29 3.37 3.67 3.82 3.97 4.02 4.16
0.5 of the way from Γ to Z: -0.35 -0.34 -0.21 -0.20 -0.11 -0.10 -0.07 -0.05 3.08 3.73 3.73 3.99 4.03 4.05 4.47 4.54
0.5 of the way from Z to U: -0.55 -0.55 -0.46 -0.46 -0.38 -0.38 -0.32 -0.32 4.64 4.64 4.88 4.88 4.91 4.91 5.03 5.03
0.5 of the way from U to R: -0.69 -0.69 -0.37 -0.37 -0.36 -0.36 -0.35 -0.35 4.63 4.63 4.73 4.73 4.89 4.89 5.06 5.06
0.5 of the way from R to T: -0.54 -0.54 -0.47 -0.47 -0.38 -0.38 -0.32 -0.32 4.69 4.69 4.80 4.80 4.91 4.91 5.01 5.01
0.5 of the way from T to Z: -0.38 -0.38 -0.23 -0.23 -0.17 -0.17 -0.12 -0.12 3.66 3.66 3.97 3.97 4.41 4.41 4.83 4.83
0.5 of the way from X to U: -0.62 -0.62 -0.35 -0.35 -0.34 -0.34 -0.32 -0.32 3.51 3.51 3.67 3.67 3.73 3.73 4.55 4.55
0.5 of the way from Y to T: -0.27 -0.26 -0.21 -0.19 -0.19 -0.17 -0.09 -0.09 3.27 3.27 3.97 4.06 4.08 4.28 4.37 4.50
0.5 of the way from S to R: -0.66 -0.66 -0.35 -0.35 -0.34 -0.34 -0.32 -0.32 3.55 3.55 3.59 3.59 3.79 3.79 4.48 4.48
The density of states per eV and atom, smeared by 0.1 eV, against the energy in eV from the valence top. An orbital's share counts only what lies in the atoms' spheres. Energies with no states are left out. Columns: total, H s, N s, N p, S p, Sr d.
-4.2: 0.22 0.03 0.02 0.07 0.00 0.01
-4.0: 0.75 0.11 0.06 0.25 0.00 0.03
-3.8: 0.72 0.11 0.06 0.26 0.00 0.02
-3.6: 0.28 0.05 0.02 0.10 0.00 0.01
-3.4: 0.01 0.00 0.00 0.00 0.00 0.00
-2.6: 0.01 0.00 0.00 0.00 0.00 0.00
-2.4: 0.19 0.00 0.00 0.01 0.03 0.01
-2.2: 0.58 0.00 0.00 0.03 0.10 0.02
-2.0: 0.74 0.00 0.00 0.03 0.13 0.02
-1.8: 0.59 0.00 0.00 0.03 0.11 0.02
-1.6: 0.99 0.00 0.00 0.04 0.19 0.06
-1.4: 1.21 0.00 0.00 0.04 0.25 0.07
-1.2: 0.77 0.00 0.00 0.03 0.17 0.04
-1.0: 0.64 0.00 0.00 0.03 0.13 0.03
-0.8: 0.58 0.00 0.00 0.14 0.06 0.04
-0.6: 1.17 0.00 0.00 0.45 0.05 0.07
-0.4: 1.53 0.00 0.00 0.65 0.04 0.09
-0.2: 0.82 0.00 0.00 0.33 0.04 0.04
0.0: 0.17 0.00 0.00 0.06 0.01 0.01
0.2: 0.01 0.00 0.00 0.00 0.00 0.00
2.8: 0.01 0.00 0.00 0.00 0.00 0.00
3.0: 0.07 0.00 0.00 0.00 0.00 0.02
3.2: 0.12 0.00 0.00 0.00 0.00 0.04
3.4: 0.10 0.00 0.00 0.00 0.00 0.03
3.6: 0.31 0.00 0.00 0.01 0.00 0.11
3.8: 0.39 0.00 0.00 0.01 0.00 0.13
4.0: 0.38 0.00 0.01 0.01 0.00 0.10
4.2: 0.37 0.00 0.00 0.01 0.00 0.12
4.4: 0.33 0.00 0.00 0.01 0.00 0.11
4.6: 0.56 0.00 0.01 0.02 0.01 0.18
4.8: 0.57 0.00 0.01 0.03 0.01 0.17
5.0: 0.84 0.00 0.01 0.04 0.01 0.24
5.2: 0.42 0.00 0.01 0.02 0.01 0.13
5.4: 0.55 0.00 0.01 0.03 0.01 0.18
5.6: 0.76 0.00 0.01 0.04 0.01 0.26
5.8: 0.66 0.00 0.01 0.03 0.01 0.24
6.0: 0.78 0.00 0.01 0.04 0.02 0.27
6.2: 0.62 0.00 0.01 0.03 0.01 0.22
6.4: 0.65 0.00 0.01 0.03 0.02 0.25
6.6: 0.76 0.00 0.01 0.03 0.02 0.32

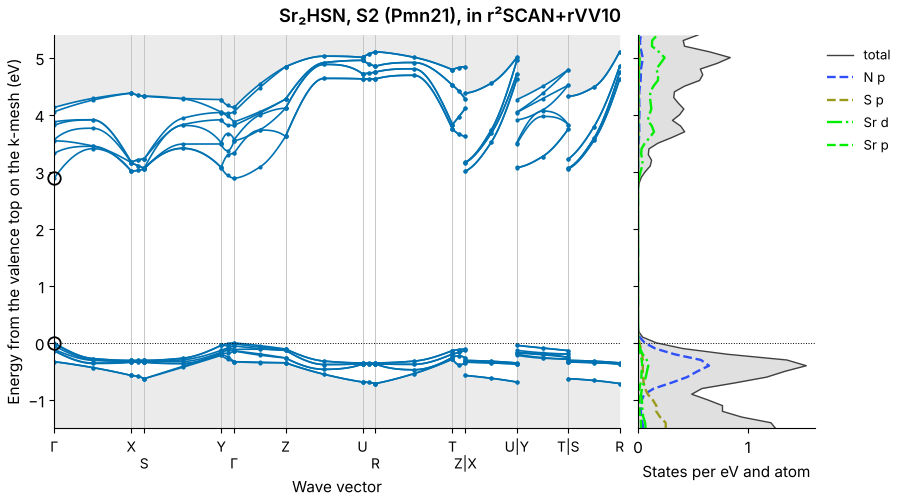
Bands and density of states of S2, in its cell of 30 atoms. The gap is 2.89 eV and direct. The valence top lies at Γ with most weight on N p, and the conduction bottom at Γ with most on Sr d. Dots are calculated levels and lines join them in order of energy; only 16 bands round the valence top were kept, and any others lie in the grey areas. Rings mark the band edges.

S265, an ordered state, has 20 atoms in the cell that was calculated.
Relaxed:
P1; a 5.721, b 6.079, c 11.322, α 89.1, β 90.0, γ 89.5
Sr 0.268 0.506 0.379
Sr 0.767 0.990 0.881
Sr 0.264 0.997 0.107
Sr 0.768 0.496 0.603
Sr 0.767 0.560 0.128
Sr 0.265 0.916 0.637
Sr 0.764 0.941 0.356
Sr 0.266 0.413 0.848
H 0.779 0.376 0.365
H 0.274 0.850 0.888
H 0.754 0.125 0.113
H 0.276 0.355 0.601
S 0.264 0.015 0.373
S 0.766 0.496 0.867
S 0.267 0.492 0.112
S 0.764 0.004 0.617
N 0.266 0.017 0.870
N 0.767 0.545 0.367
N 0.267 0.522 0.615
N 0.765 0.955 0.117
Sr has 5 or 6 S/N at 2.40–3.10 Å; H has 1 N at 1.03 Å.
By those neighbours, the Sr polyhedra share corners and edges with one another and form a three-dimensional network; no two H share an anion. All the bonds between cations and anions together form a three-dimensional network.
Volume 19.69 Å³/atom. Energy +14.7 meV/atom above DFT's lowest, where the learned potential had +13.9 above its own lowest of these.
On the final k-mesh, 4×4×2, the largest force is 0.013 eV/Å.
The gap is 2.85 eV, and direct.
The valence top lies at Γ, and is 70% N p, 17% S p and 6% Sr d. Its inverse masses along x, y and z are 0.43, 0.25 and 1.69 per electron mass.
The conduction bottom lies at Γ, and is 98% Sr d. Its inverse masses along x, y and z are 1.53, 1.03 and 2.47 per electron mass.
The relaxation and the bands in r²SCAN+rVV10 took 3.84 CPU core-hours.
In our DFT code, on that code's own k-mesh, r²SCAN without rVV10 gives a gap of 2.89 eV and the hybrid with 23.8% exact exchange 4.46 eV. That share is 1/ε∞, with ε∞ = 4.20 from r²SCAN's linear response for this state. Adding the shift gives 4.42 eV.
The r²SCAN and hybrid runs together took 0.53 CPU core-hours.

S28, an ordered state, has 60 atoms in the cell that was calculated.
Relaxed:
Pm; a 6.039, b 4.027, c 47.931, α 90.0, β 90.0, γ 90.0
Sr 1b 0.151 0.500 0.980
Sr 1a 0.742 0.000 0.685
Sr 1a 0.645 0.000 0.859
Sr 1b 0.142 0.500 0.812
Sr 1b 0.146 0.500 0.730
Sr 1b 0.051 0.500 0.904
Sr 1a 0.572 0.000 0.771
Sr 1a 0.550 0.000 0.934
Sr 1b 0.192 0.500 0.649
Sr 1a 0.523 0.000 0.357
Sr 1a 0.521 0.000 0.523
Sr 1b 0.022 0.500 0.480
Sr 1b 0.128 0.500 0.404
Sr 1b 0.128 0.500 0.571
Sr 1a 0.628 0.000 0.433
Sr 1a 0.572 0.000 0.598
Sr 1b 0.019 0.500 0.314
Sr 1a 0.652 0.000 0.024
Sr 1a 0.518 0.000 0.191
Sr 1b 0.021 0.500 0.148
Sr 1b 0.056 0.500 0.071
Sr 1b 0.915 0.500 0.238
Sr 1a 0.619 0.000 0.101
Sr 1a 0.415 0.000 0.267
H 1b 0.490 0.500 0.889
H 1a 0.300 0.000 0.695
H 1a 0.991 0.000 0.949
H 1a 0.007 0.000 0.771
H 1b 0.684 0.500 0.553
H 1b 0.685 0.500 0.388
H 1a 0.022 0.000 0.617
H 1a 0.185 0.000 0.450
H 1b 0.357 0.500 0.222
H 1b 0.496 0.500 0.055
H 1a 0.858 0.000 0.283
H 1a 0.178 0.000 0.117
S 1b 0.646 0.500 0.728
S 1a 0.149 0.000 0.859
S 1b 0.649 0.500 0.814
S 1b 0.655 0.500 0.978
S 1a 0.020 0.000 0.360
S 1a 0.018 0.000 0.527
S 1b 0.519 0.500 0.477
S 1b 0.690 0.500 0.642
S 1a 0.157 0.000 0.026
S 1a 0.020 0.000 0.194
S 1b 0.517 0.500 0.145
S 1b 0.522 0.500 0.311
N 1b 0.646 0.500 0.898
N 1a 0.136 0.000 0.689
N 1a 0.148 0.000 0.941
N 1a 0.178 0.000 0.772
N 1b 0.526 0.500 0.562
N 1b 0.528 0.500 0.396
N 1a 0.179 0.000 0.608
N 1a 0.028 0.000 0.441
N 1b 0.514 0.500 0.231
N 1b 0.655 0.500 0.063
N 1a 0.015 0.000 0.275
N 1a 0.020 0.000 0.108
Sr has 5 or 6 S/N at 2.38–3.06 Å; H has 1 N at 1.03–1.04 Å.
By those neighbours, the Sr polyhedra share corners and edges with one another and form a three-dimensional network; no two H share an anion. All the bonds between cations and anions together form a three-dimensional network.
Volume 19.43 Å³/atom. Energy +6.0 meV/atom above DFT's lowest, where the learned potential had +5.3 above its own lowest of these.
On the final k-mesh, 6×4×1, the largest force is 0.051 eV/Å.
The gap is 2.64 eV, and direct.
The valence top lies at k = (0.000, 0.000, 0.000) in the calculated cell's axes, and is 80% N p, 8% S p and 5% Sr d. Its inverse masses along x, y and z are 0.23, 1.72 and 0.03 per electron mass.
The conduction bottom lies at k = (0.000, 0.000, 0.000) in the calculated cell's axes, and is 94% Sr d and 3% N p. Its inverse masses along x, y and z are 0.80, 2.91 and 0.67 per electron mass.
The relaxation and the bands in r²SCAN+rVV10 took 44.27 CPU core-hours.
In our DFT code, on that code's own k-mesh, r²SCAN without rVV10 gives a gap of 2.68 eV and the hybrid with 23.4% exact exchange 4.23 eV. That share is 1/ε∞, with ε∞ = 4.28 from r²SCAN's linear response for S1, since this one's own ε∞ wasn't calculated. Adding the shift gives 4.19 eV.

S3, an ordered state, has 40 atoms in the cell that was calculated.
Its relaxation, from the learned potential's structure, with the volume in Å³/atom, the pressure in GPa, the largest force in eV/Å and the energy in meV/atom above the last step's:
19.080 +0.60 0.078 +0.77
19.464 -0.49 0.073 +0.68
19.276 -0.02 0.025 0.00
Relaxed:
Pmn21; a 4.015, b 31.928, c 6.015, α 90.0, β 90.0, γ 90.0
Sr 2a 0.000 0.842 0.442
Sr 2a 0.500 0.408 0.943
Sr 2a 0.500 0.658 0.943
Sr 2a 0.000 0.478 0.342
Sr 2a 0.000 0.728 0.341
Sr 2a 0.500 0.772 0.841
Sr 2a 0.500 0.908 0.946
Sr 2a 0.000 0.978 0.547
H 2a 0.000 0.704 0.781
H 2a 0.000 0.454 0.782
H 2a 0.500 0.796 0.280
H 2a 0.000 0.954 0.108
S 2a 0.500 0.412 0.446
S 2a 0.500 0.662 0.446
S 2a 0.000 0.838 0.945
S 2a 0.500 0.912 0.443
N 2a 0.000 0.717 0.939
N 2a 0.000 0.467 0.939
N 2a 0.500 0.783 0.438
N 2a 0.000 0.967 0.950
Sr has 5 or 6 S/N at 2.45–3.03 Å; H has 1 N at 1.04 Å.
By those neighbours, the Sr polyhedra share corners and edges with one another and form a three-dimensional network; no two H share an anion. All the bonds between cations and anions together form a three-dimensional network.

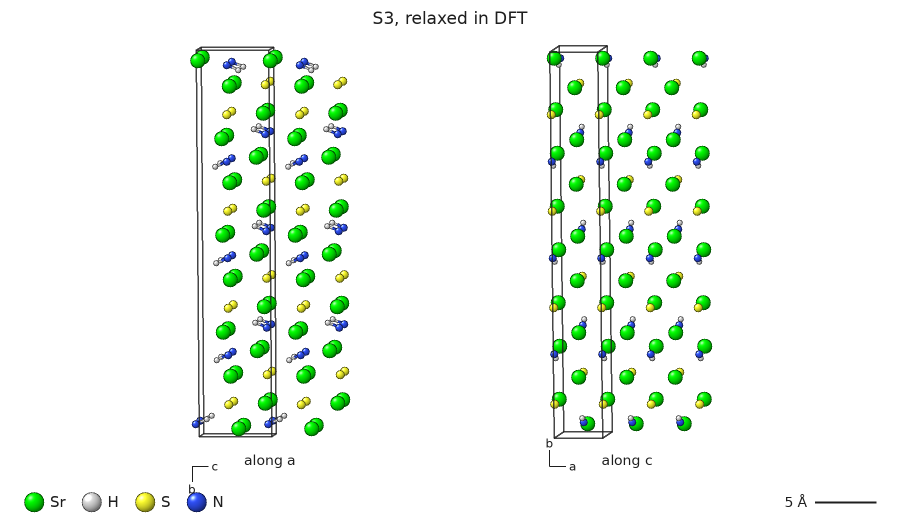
S3, relaxed in DFT, seen along a (left) and along c (right), with its conventional cell outlined. The bonds of Sr are left out.

Volume 19.28 Å³/atom. Energy 0.0 meV/atom above DFT's lowest, where the learned potential had 0.0 above its own lowest of these.
On the final k-mesh, 6×4×1, the largest force is 0.032 eV/Å.
The gap is 2.89 eV, and direct.
The valence top lies at k = (0.000, 0.000, 0.000) in the calculated cell's axes, and is 63% N p, 24% S p and 6% Sr d. Its inverse masses along x, y and z are 2.29, 0.70 and 0.23 per electron mass.
The conduction bottom lies at k = (0.000, 0.000, 0.000) in the calculated cell's axes, and is 97% Sr d. Its inverse masses along x, y and z are 3.04, 2.96 and 0.79 per electron mass.
The relaxation and the bands in r²SCAN+rVV10 took 982 s on 60 CPU cores (Intel(R) Xeon(R) Processor).
In our DFT code, on that code's own k-mesh, r²SCAN without rVV10 gives a gap of 2.92 eV and the hybrid with 23.4% exact exchange 4.44 eV. That share is 1/ε∞, with ε∞ = 4.27 from r²SCAN's linear response for this state. Adding the shift gives 4.40 eV.
The density of states per eV and atom, smeared by 0.1 eV, against the energy in eV from the valence top. An orbital's share counts only what lies in the atoms' spheres. Energies with no states are left out. Columns: total, H s, N s, N p, S p, Sr d.
-4.2: 0.24 0.04 0.02 0.08 0.00 0.01
-4.0: 0.74 0.11 0.06 0.25 0.00 0.03
-3.8: 0.72 0.11 0.06 0.25 0.00 0.02
-3.6: 0.28 0.05 0.02 0.10 0.00 0.01
-3.4: 0.01 0.00 0.00 0.00 0.00 0.00
-2.6: 0.01 0.00 0.00 0.00 0.00 0.00
-2.4: 0.19 0.00 0.00 0.01 0.03 0.01
-2.2: 0.58 0.00 0.00 0.03 0.10 0.02
-2.0: 0.75 0.00 0.00 0.03 0.13 0.03
-1.8: 0.56 0.00 0.00 0.03 0.10 0.02
-1.6: 0.98 0.00 0.00 0.04 0.19 0.05
-1.4: 1.22 0.00 0.00 0.04 0.25 0.07
-1.2: 0.78 0.00 0.00 0.03 0.17 0.04
-1.0: 0.65 0.00 0.00 0.04 0.14 0.04
-0.8: 0.61 0.00 0.00 0.16 0.06 0.04
-0.6: 1.10 0.00 0.00 0.42 0.04 0.07
-0.4: 1.59 0.00 0.00 0.67 0.05 0.10
-0.2: 0.82 0.00 0.00 0.33 0.04 0.04
0.0: 0.15 0.00 0.00 0.06 0.01 0.01
2.8: 0.01 0.00 0.00 0.00 0.00 0.00
3.0: 0.06 0.00 0.00 0.00 0.00 0.02
3.2: 0.13 0.00 0.00 0.00 0.00 0.04
3.4: 0.13 0.00 0.00 0.00 0.00 0.04
3.6: 0.29 0.00 0.00 0.01 0.00 0.10
3.8: 0.35 0.00 0.00 0.01 0.00 0.11
4.0: 0.44 0.00 0.01 0.01 0.00 0.13
4.2: 0.31 0.00 0.00 0.01 0.00 0.10
4.4: 0.38 0.00 0.00 0.01 0.01 0.13
4.6: 0.52 0.00 0.01 0.02 0.01 0.17
4.8: 0.65 0.00 0.01 0.03 0.01 0.19
5.0: 0.73 0.00 0.01 0.04 0.01 0.21
5.2: 0.54 0.00 0.01 0.03 0.01 0.17
5.4: 0.51 0.00 0.01 0.03 0.01 0.16
5.6: 0.73 0.00 0.01 0.03 0.01 0.25
5.8: 0.64 0.00 0.01 0.03 0.01 0.22
6.0: 0.70 0.00 0.01 0.03 0.01 0.25
6.2: 0.71 0.00 0.01 0.04 0.02 0.25
6.4: 0.71 0.00 0.01 0.03 0.02 0.27
6.6: 0.76 0.00 0.01 0.03 0.02 0.32

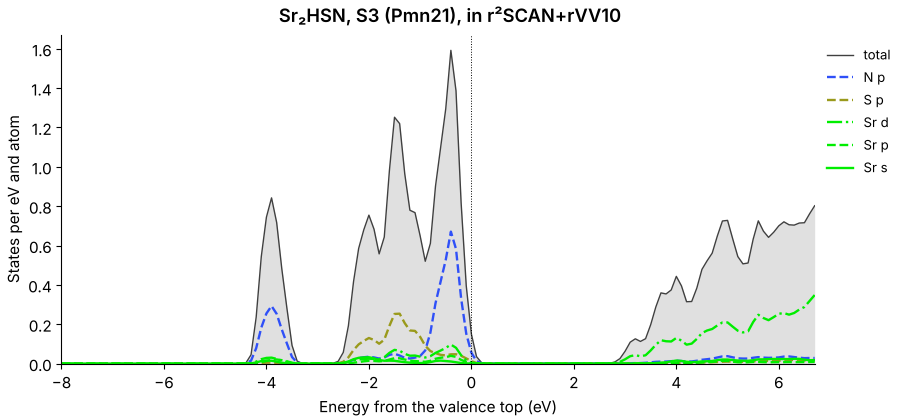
Density of states of S3, smeared by 0.1 eV. The gap on the k-mesh is 2.89 eV. The valence top has most weight on N p, and the conduction bottom on Sr d. No bands along a path were calculated for this cell of 40 atoms.

S324, an ordered state, has 20 atoms in the cell that was calculated.
Relaxed:
P1; a 6.925, b 7.181, c 8.328, α 90.8, β 107.5, γ 98.1
Sr 0.022 0.027 0.717
Sr 0.996 0.449 0.483
Sr 0.996 0.997 0.230
Sr 0.987 0.480 0.925
Sr 0.495 0.694 0.836
Sr 0.474 0.664 0.350
Sr 0.493 0.223 0.117
Sr 0.511 0.234 0.564
H 0.792 0.692 0.656
H 0.694 0.001 0.382
H 0.133 0.376 0.228
H 0.366 0.307 0.803
S 0.248 0.846 0.533
S 0.248 0.847 0.033
S 0.762 0.595 0.162
S 0.734 0.100 0.900
N 0.264 0.332 0.303
N 0.720 0.553 0.642
N 0.774 0.136 0.415
N 0.231 0.360 0.791
Sr has 5 or 6 S/N at 2.49–3.09 Å; H has 1 N at 1.03–1.04 Å.
By those neighbours, the Sr polyhedra share corners and edges with one another and form a three-dimensional network; no two H share an anion. All the bonds between cations and anions together form a three-dimensional network.
Volume 19.52 Å³/atom. Energy +16.1 meV/atom above DFT's lowest, where the learned potential had +16.2 above its own lowest of these.
On the final k-mesh, 4×3×3, the largest force is 0.017 eV/Å.
The gap is 2.71 eV, and the smallest direct one 2.91 eV.
The valence top lies at Γ, and is 74% N p, 14% S p and 5% Sr d. Its inverse masses along x, y and z are 1.23, 0.51 and 2.09 per electron mass.
The conduction bottom lies at Z, and is 95% Sr d. Its inverse masses along x, y and z are 2.45, 1.17 and 2.66 per electron mass.
The relaxation and the bands in r²SCAN+rVV10 took 3.82 CPU core-hours.
In our DFT code, on that code's own k-mesh, r²SCAN without rVV10 gives a gap of 2.95 eV and the hybrid with 23.4% exact exchange 4.50 eV. That share is 1/ε∞, with ε∞ = 4.27 from r²SCAN's linear response for this state. Adding the shift gives 4.26 eV.
The r²SCAN and hybrid runs together took 0.8 CPU core-hours.

S368, an ordered state, has 60 atoms in the cell that was calculated.
Relaxed:
P1; a 6.935, b 8.096, c 22.010, α 96.3, β 95.4, γ 106.4
Sr 0.147 0.086 0.167
Sr 0.670 0.743 0.241
Sr 0.694 0.268 0.251
Sr 0.125 0.583 0.180
Sr 0.547 0.901 0.061
Sr 0.535 0.420 0.061
Sr 0.901 0.087 0.419
Sr 0.432 0.749 0.497
Sr 0.432 0.238 0.497
Sr 0.901 0.585 0.417
Sr 0.291 0.906 0.316
Sr 0.276 0.421 0.319
Sr 0.625 0.050 0.660
Sr 0.198 0.738 0.728
Sr 0.227 0.297 0.751
Sr 0.661 0.579 0.671
Sr 0.057 0.903 0.575
Sr 0.064 0.432 0.569
Sr 0.406 0.082 0.913
Sr 0.952 0.732 0.990
Sr 0.952 0.262 0.997
Sr 0.395 0.584 0.923
Sr 0.801 0.899 0.810
Sr 0.792 0.420 0.810
H 0.470 0.411 0.178
H 0.206 0.615 0.064
H 0.494 0.946 0.181
H 0.279 0.433 0.436
H 0.932 0.657 0.307
H 0.261 0.930 0.433
H 0.936 0.347 0.671
H 0.419 0.690 0.608
H 0.014 0.989 0.694
H 0.742 0.405 0.925
H 0.453 0.649 0.807
H 0.771 0.942 0.930
S 0.818 0.248 0.124
S 0.834 0.743 0.121
S 0.242 0.077 0.037
S 0.568 0.248 0.375
S 0.583 0.746 0.373
S 0.982 0.075 0.287
S 0.330 0.250 0.627
S 0.754 0.087 0.540
S 0.733 0.578 0.539
S 0.074 0.245 0.872
S 0.096 0.742 0.865
S 0.492 0.077 0.785
N 0.396 0.905 0.213
N 0.398 0.418 0.217
N 0.263 0.581 0.024
N 0.155 0.912 0.464
N 0.160 0.419 0.462
N 0.009 0.576 0.288
N 0.897 0.882 0.700
N 0.314 0.756 0.616
N 0.926 0.421 0.711
N 0.663 0.908 0.960
N 0.663 0.414 0.962
N 0.524 0.585 0.778
Sr has 5 or 6 S/N at 2.42–3.18 Å (uncounted ones from 3.15); H has 1 N at 1.03–1.04 Å.
By those neighbours, the Sr polyhedra share corners and edges with one another and form a three-dimensional network; no two H share an anion. All the bonds between cations and anions together form a three-dimensional network.
Volume 19.47 Å³/atom. Energy +18.8 meV/atom above DFT's lowest, where the learned potential had +18.1 above its own lowest of these.
On the final k-mesh, 4×3×1, the largest force is 0.026 eV/Å.
The gap is 2.65 eV, and direct.
The valence top lies at k = (0.000, 0.000, 0.000) in the calculated cell's axes, and is 74% N p, 14% S p and 5% Sr d. Its inverse masses along x, y and z are 1.03, 0.66 and 1.27 per electron mass.
The conduction bottom lies at k = (0.000, 0.000, 0.000) in the calculated cell's axes, and is 93% Sr d. Its inverse masses along x, y and z are 1.31, 1.85 and 2.47 per electron mass.
The relaxation and the bands in r²SCAN+rVV10 took 53.82 CPU core-hours.
In our DFT code, on that code's own k-mesh, r²SCAN without rVV10 gives a gap of 2.69 eV and the hybrid with 23.4% exact exchange 4.22 eV. That share is 1/ε∞, with ε∞ = 4.28 from r²SCAN's linear response for S1, since this one's own ε∞ wasn't calculated. Adding the shift gives 4.18 eV.

S375, an ordered state, has 20 atoms in the cell that was calculated.
Relaxed:
P21/c; a 3.988, b 13.741, c 7.031, α 90.0, β 91.9, γ 90.0
Sr 4e 0.294 0.243 0.340
Sr 4e 0.725 0.008 0.224
H 4e 0.981 0.629 0.469
S 4e 0.216 0.642 0.909
N 4e 0.249 0.395 0.585
Sr has 6 S/N at 2.50–3.19 Å; H has 1 N at 1.04 Å.
By those neighbours, the Sr polyhedra share corners, edges and faces with one another and form a three-dimensional network; no two H share an anion. All the bonds between cations and anions together form a three-dimensional network.
Volume 19.25 Å³/atom. Energy +17.6 meV/atom above DFT's lowest, where the learned potential had +18.4 above its own lowest of these.
On the final k-mesh, 6×4×2, the largest force is 0.003 eV/Å.
The gap is 2.48 eV, and direct.
The valence top lies at Γ, and is 80% N p, 7% Sr d, 6% S p and 3% Sr p. Its inverse masses along x, y and z are 0.06, 2.44 and 0.73 per electron mass.
The conduction bottom lies at Γ, and is 88% Sr d and 6% N p. Its inverse masses along x, y and z are 3.04, 0.54 and 1.26 per electron mass.
The relaxation and the bands in r²SCAN+rVV10 took 4.8 CPU core-hours.
In our DFT code, on that code's own k-mesh, r²SCAN without rVV10 gives a gap of 2.52 eV and the hybrid with 23.4% exact exchange 4.11 eV. That share is 1/ε∞, with ε∞ = 4.28 from r²SCAN's linear response for S1, since this one's own ε∞ wasn't calculated. Adding the shift gives 4.08 eV.
The r²SCAN and hybrid runs together took 0.56 CPU core-hours.

S4, an ordered state, has 10 atoms in the cell that was calculated.
Its relaxation, from the learned potential's structure, with the volume in Å³/atom, the pressure in GPa, the largest force in eV/Å and the energy in meV/atom above the last step's:
19.081 +0.61 0.071 +0.74
19.466 -0.48 0.067 +0.66
19.280 -0.02 0.017 0.00
Relaxed:
Pmn21; a 4.015, b 7.986, c 6.014, α 90.0, β 90.0, γ 90.0
Sr 2a 0.000 0.631 0.512
Sr 2a 0.000 0.087 0.411
H 2a 0.000 0.185 0.851
S 2a 0.500 0.354 0.515
N 2a 0.000 0.133 0.008
Sr has 5 or 6 S/N at 2.45–3.03 Å; H has 1 N at 1.04 Å.
By those neighbours, the Sr polyhedra share corners and edges with one another and form a three-dimensional network; no two H share an anion. All the bonds between cations and anions together form a three-dimensional network.

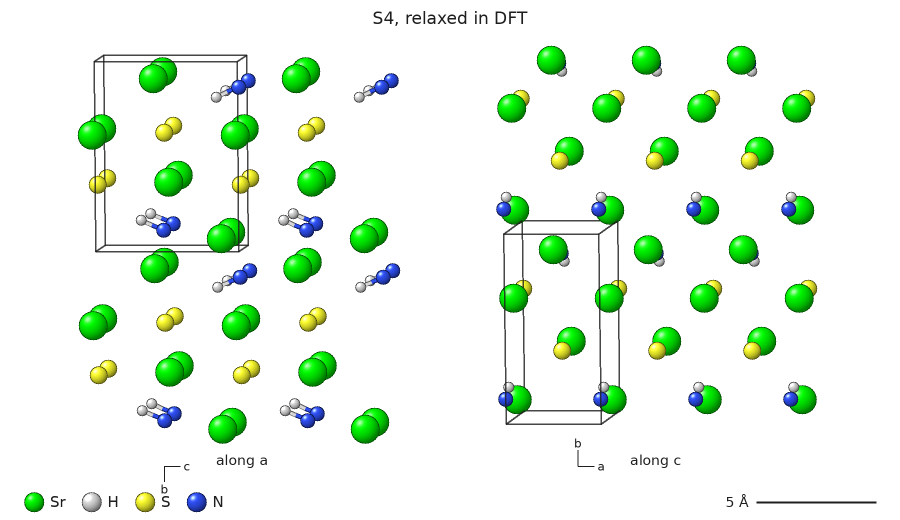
S4, relaxed in DFT, seen along a (left) and along c (right), with its conventional cell outlined. The bonds of Sr are left out.

Volume 19.28 Å³/atom. Energy +0.1 meV/atom above DFT's lowest, where the learned potential had 0.0 above its own lowest of these.
On the final k-mesh, 6×4×3, the largest force is 0.026 eV/Å.
The gap is 2.88 eV, and direct.
The valence top lies at Γ, and is 63% N p, 24% S p and 6% Sr d. Its inverse masses along x, y and z are 2.95, 0.70 and 0.24 per electron mass.
The conduction bottom lies at Γ, and is 97% Sr d. Its inverse masses along x, y and z are 3.01, 2.94 and 0.79 per electron mass.
The relaxation and the bands in r²SCAN+rVV10 took 3.95 CPU core-hours.
In our DFT code, on that code's own k-mesh, r²SCAN without rVV10 gives a gap of 2.92 eV and the hybrid with 23.4% exact exchange 4.43 eV. That share is 1/ε∞, with ε∞ = 4.28 from r²SCAN's linear response for this state. Adding the shift gives 4.39 eV.
The r²SCAN and hybrid runs together took 0.12 CPU core-hours.
The bands nearest the valence top, in eV from it:
Γ: -1.39 -0.98 -0.94 -0.84 -0.12 -0.05 -0.04 0.00 2.88 3.32 4.15 4.88 5.14 5.24 5.43 5.89
X: -1.46 -1.46 -1.02 -1.02 -0.58 -0.58 -0.36 -0.36 3.02 3.02 4.52 4.52 5.90 5.90 6.40 6.40
S: -1.40 -1.40 -1.07 -1.07 -0.83 -0.83 -0.30 -0.30 3.23 3.23 4.27 4.27 5.40 5.40 6.31 6.31
Y: -1.49 -1.14 -0.75 -0.75 -0.64 -0.50 -0.45 -0.20 3.77 4.26 4.27 4.44 4.70 5.14 5.46 5.58
Z: -1.61 -1.61 -0.97 -0.97 -0.14 -0.14 -0.12 -0.12 3.63 3.63 4.85 4.85 5.59 5.59 6.47 6.47
U: -1.58 -1.58 -1.49 -1.49 -0.69 -0.69 -0.39 -0.39 4.82 4.82 4.99 4.99 5.48 5.48 6.34 6.34
R: -1.62 -1.62 -1.53 -1.53 -0.81 -0.81 -0.35 -0.35 4.72 4.72 5.39 5.39 5.78 5.78 5.81 5.81
T: -1.39 -1.39 -0.76 -0.76 -0.74 -0.74 -0.38 -0.38 4.44 4.44 4.88 4.88 5.55 5.55 6.30 6.30
0.1 of the way from Γ to X: -1.39 -1.00 -0.93 -0.85 -0.17 -0.08 -0.06 -0.05 2.95 3.38 4.11 4.88 5.04 5.28 5.43 5.89
0.2 of the way from Γ to X: -1.38 -1.02 -0.92 -0.92 -0.28 -0.25 -0.11 -0.09 3.14 3.55 4.02 4.73 5.00 5.31 5.45 5.77
0.3 of the way from Γ to X: -1.36 -1.06 -1.05 -0.93 -0.46 -0.38 -0.17 -0.16 3.41 3.75 3.89 4.50 4.91 5.48 5.49 5.64
0.4 of the way from Γ to X: -1.33 -1.23 -1.16 -0.98 -0.60 -0.44 -0.24 -0.23 3.54 3.85 3.95 4.36 4.80 5.50 5.58 5.76
0.5 of the way from Γ to X: -1.42 -1.35 -1.29 -1.01 -0.65 -0.46 -0.31 -0.30 3.40 3.73 4.33 4.35 4.82 5.37 5.68 6.06
0.6 of the way from Γ to X: -1.53 -1.46 -1.25 -1.02 -0.65 -0.47 -0.37 -0.34 3.23 3.53 4.33 4.79 5.01 5.20 5.83 6.15
0.7 of the way from Γ to X: -1.54 -1.44 -1.19 -1.01 -0.65 -0.47 -0.40 -0.36 3.11 3.34 4.32 5.01 5.26 5.29 5.98 6.24
0.8 of the way from Γ to X: -1.50 -1.43 -1.12 -1.00 -0.63 -0.50 -0.39 -0.36 3.03 3.19 4.34 4.83 5.51 5.72 6.12 6.32
0.9 of the way from Γ to X: -1.48 -1.44 -1.06 -1.00 -0.61 -0.54 -0.37 -0.36 3.00 3.08 4.41 4.66 5.73 5.95 6.30 6.39
0.1 of the way from X to S: -1.46 -1.46 -1.02 -1.02 -0.58 -0.58 -0.36 -0.36 3.02 3.02 4.52 4.52 5.87 5.87 6.40 6.40
0.2 of the way from X to S: -1.46 -1.46 -1.03 -1.03 -0.60 -0.60 -0.35 -0.35 3.04 3.04 4.50 4.50 5.81 5.81 6.39 6.39
0.3 of the way from X to S: -1.45 -1.45 -1.03 -1.03 -0.62 -0.62 -0.34 -0.34 3.05 3.05 4.49 4.49 5.73 5.73 6.38 6.38
0.4 of the way from X to S: -1.45 -1.45 -1.04 -1.04 -0.66 -0.66 -0.34 -0.34 3.08 3.08 4.46 4.46 5.65 5.65 6.37 6.37
0.5 of the way from X to S: -1.44 -1.44 -1.05 -1.05 -0.69 -0.69 -0.33 -0.33 3.11 3.11 4.42 4.42 5.57 5.57 6.36 6.36
0.6 of the way from X to S: -1.43 -1.43 -1.06 -1.06 -0.73 -0.73 -0.32 -0.32 3.14 3.14 4.38 4.38 5.51 5.51 6.34 6.34
0.7 of the way from X to S: -1.42 -1.42 -1.06 -1.06 -0.77 -0.77 -0.31 -0.31 3.17 3.17 4.34 4.34 5.46 5.46 6.33 6.33
0.8 of the way from X to S: -1.41 -1.41 -1.07 -1.07 -0.80 -0.80 -0.31 -0.31 3.20 3.20 4.31 4.31 5.42 5.42 6.32 6.32
0.9 of the way from X to S: -1.40 -1.40 -1.07 -1.07 -0.82 -0.82 -0.30 -0.30 3.22 3.22 4.28 4.28 5.40 5.40 6.31 6.31
0.1 of the way from S to Y: -1.48 -1.35 -1.14 -1.01 -0.85 -0.73 -0.31 -0.30 3.20 3.30 4.21 4.39 5.15 5.64 6.10 6.48
0.2 of the way from S to Y: -1.55 -1.37 -1.20 -0.97 -0.78 -0.62 -0.34 -0.31 3.21 3.42 4.20 4.54 4.93 5.78 5.94 6.45
0.3 of the way from S to Y: -1.58 -1.41 -1.25 -0.94 -0.67 -0.50 -0.37 -0.32 3.28 3.57 4.24 4.57 4.89 5.60 5.95 6.20
0.4 of the way from S to Y: -1.55 -1.44 -1.30 -0.92 -0.56 -0.45 -0.38 -0.32 3.38 3.75 4.33 4.41 5.07 5.39 5.79 5.86
0.5 of the way from S to Y: -1.47 -1.41 -1.31 -0.91 -0.49 -0.49 -0.33 -0.30 3.50 3.95 4.27 4.44 5.21 5.25 5.53 5.55
0.6 of the way from S to Y: -1.43 -1.31 -1.23 -0.90 -0.55 -0.45 -0.31 -0.25 3.63 4.16 4.17 4.54 5.05 5.06 5.36 5.58
0.7 of the way from S to Y: -1.45 -1.21 -1.08 -0.88 -0.61 -0.44 -0.34 -0.21 3.74 4.15 4.32 4.62 4.76 4.94 5.28 5.77
0.8 of the way from S to Y: -1.47 -1.15 -0.93 -0.80 -0.66 -0.45 -0.38 -0.20 3.79 4.20 4.35 4.52 4.67 4.96 5.31 5.91
0.9 of the way from S to Y: -1.49 -1.14 -0.82 -0.70 -0.70 -0.48 -0.43 -0.20 3.79 4.27 4.30 4.42 4.69 5.08 5.38 5.68
0.1 of the way from Y to Γ: -1.48 -1.12 -0.76 -0.73 -0.65 -0.49 -0.43 -0.20 3.76 4.10 4.33 4.49 4.76 5.17 5.42 5.62
0.2 of the way from Y to Γ: -1.47 -1.07 -0.78 -0.68 -0.68 -0.46 -0.40 -0.18 3.69 3.97 4.23 4.63 4.89 5.24 5.38 5.70
0.3 of the way from Y to Γ: -1.45 -1.02 -0.82 -0.71 -0.61 -0.41 -0.34 -0.15 3.57 3.88 4.14 4.74 5.04 5.33 5.36 5.62
0.4 of the way from Y to Γ: -1.44 -0.99 -0.85 -0.74 -0.52 -0.34 -0.29 -0.12 3.42 3.79 4.09 4.83 5.18 5.30 5.48 5.52
0.5 of the way from Y to Γ: -1.42 -0.96 -0.89 -0.77 -0.41 -0.27 -0.25 -0.09 3.27 3.68 4.08 4.89 5.23 5.27 5.43 5.57
0.6 of the way from Y to Γ: -1.41 -0.95 -0.92 -0.79 -0.31 -0.20 -0.19 -0.06 3.14 3.57 4.09 4.94 5.18 5.25 5.43 5.62
0.7 of the way from Y to Γ: -1.41 -0.95 -0.94 -0.81 -0.21 -0.17 -0.13 -0.04 3.03 3.47 4.11 4.95 5.14 5.24 5.43 5.71
0.8 of the way from Y to Γ: -1.40 -0.97 -0.94 -0.82 -0.14 -0.13 -0.07 -0.02 2.95 3.39 4.13 4.92 5.13 5.24 5.42 5.80
0.9 of the way from Y to Γ: -1.39 -0.98 -0.94 -0.83 -0.12 -0.08 -0.05 -0.01 2.90 3.33 4.14 4.89 5.14 5.24 5.43 5.87
0.1 of the way from Γ to Z: -1.40 -0.99 -0.97 -0.84 -0.12 -0.06 -0.04 0.00 2.89 3.35 4.17 4.85 5.13 5.26 5.44 5.95
0.2 of the way from Γ to Z: -1.42 -1.04 -0.99 -0.85 -0.12 -0.07 -0.05 -0.01 2.91 3.46 4.22 4.78 5.10 5.32 5.45 6.04
0.3 of the way from Γ to Z: -1.45 -1.15 -0.99 -0.86 -0.12 -0.09 -0.06 -0.02 2.95 3.61 4.30 4.68 5.07 5.42 5.49 6.12
0.4 of the way from Γ to Z: -1.49 -1.27 -0.99 -0.87 -0.12 -0.10 -0.07 -0.04 3.01 3.79 4.42 4.56 5.08 5.53 5.56 6.19
0.5 of the way from Γ to Z: -1.52 -1.39 -0.99 -0.89 -0.13 -0.11 -0.08 -0.05 3.08 3.98 4.42 4.54 5.11 5.59 5.74 6.24
0.6 of the way from Γ to Z: -1.55 -1.49 -0.99 -0.91 -0.13 -0.12 -0.10 -0.07 3.16 4.14 4.32 4.68 5.18 5.65 5.94 6.26
0.7 of the way from Γ to Z: -1.57 -1.55 -0.99 -0.93 -0.13 -0.13 -0.11 -0.08 3.26 4.07 4.42 4.80 5.27 5.69 6.16 6.30
0.8 of the way from Γ to Z: -1.59 -1.59 -0.99 -0.94 -0.14 -0.13 -0.12 -0.10 3.37 3.92 4.59 4.88 5.38 5.69 6.37 6.40
0.9 of the way from Γ to Z: -1.61 -1.61 -0.98 -0.96 -0.14 -0.13 -0.12 -0.11 3.49 3.77 4.74 4.90 5.49 5.66 6.44 6.49
0.1 of the way from Z to U: -1.61 -1.61 -0.98 -0.98 -0.20 -0.20 -0.12 -0.12 3.69 3.69 4.87 4.87 5.61 5.61 6.42 6.42
0.2 of the way from Z to U: -1.59 -1.59 -1.02 -1.02 -0.32 -0.32 -0.16 -0.16 3.85 3.85 4.91 4.91 5.68 5.68 6.31 6.31
0.3 of the way from Z to U: -1.56 -1.56 -1.10 -1.10 -0.46 -0.46 -0.22 -0.22 4.09 4.09 4.95 4.95 5.80 5.80 6.17 6.17
0.4 of the way from Z to U: -1.54 -1.54 -1.22 -1.22 -0.57 -0.57 -0.29 -0.29 4.37 4.37 4.95 4.95 5.84 5.84 6.12 6.12
0.5 of the way from Z to U: -1.53 -1.53 -1.34 -1.34 -0.63 -0.63 -0.34 -0.34 4.65 4.65 4.93 4.93 5.70 5.70 6.20 6.20
0.6 of the way from Z to U: -1.56 -1.56 -1.40 -1.40 -0.67 -0.67 -0.38 -0.38 4.82 4.82 5.00 5.00 5.56 5.56 6.25 6.25
0.7 of the way from Z to U: -1.60 -1.60 -1.43 -1.43 -0.68 -0.68 -0.40 -0.40 4.82 4.82 5.08 5.08 5.48 5.48 6.26 6.26
0.8 of the way from Z to U: -1.61 -1.61 -1.45 -1.45 -0.69 -0.69 -0.40 -0.40 4.82 4.82 5.06 5.06 5.48 5.48 6.29 6.29
0.9 of the way from Z to U: -1.59 -1.59 -1.48 -1.48 -0.69 -0.69 -0.39 -0.39 4.82 4.82 5.01 5.01 5.48 5.48 6.33 6.33
0.1 of the way from U to R: -1.58 -1.58 -1.49 -1.49 -0.69 -0.69 -0.39 -0.39 4.81 4.81 5.00 5.00 5.48 5.48 6.34 6.34
0.2 of the way from U to R: -1.58 -1.58 -1.50 -1.50 -0.70 -0.70 -0.38 -0.38 4.81 4.81 5.01 5.01 5.49 5.49 6.32 6.32
0.3 of the way from U to R: -1.58 -1.58 -1.50 -1.50 -0.72 -0.72 -0.38 -0.38 4.80 4.80 5.05 5.05 5.51 5.51 6.28 6.28
0.4 of the way from U to R: -1.59 -1.59 -1.51 -1.51 -0.73 -0.73 -0.37 -0.37 4.78 4.78 5.09 5.09 5.53 5.53 6.24 6.24
0.5 of the way from U to R: -1.59 -1.59 -1.52 -1.52 -0.75 -0.75 -0.37 -0.37 4.77 4.77 5.15 5.15 5.56 5.56 6.18 6.18
0.6 of the way from U to R: -1.60 -1.60 -1.52 -1.52 -0.77 -0.77 -0.36 -0.36 4.75 4.75 5.22 5.22 5.59 5.59 6.12 6.12
0.7 of the way from U to R: -1.61 -1.61 -1.53 -1.53 -0.79 -0.79 -0.36 -0.36 4.74 4.74 5.28 5.28 5.62 5.62 6.04 6.04
0.8 of the way from U to R: -1.61 -1.61 -1.53 -1.53 -0.80 -0.80 -0.36 -0.36 4.73 4.73 5.34 5.34 5.67 5.67 5.96 5.96
0.9 of the way from U to R: -1.62 -1.62 -1.53 -1.53 -0.81 -0.81 -0.35 -0.35 4.72 4.72 5.38 5.38 5.72 5.72 5.88 5.88
0.1 of the way from R to T: -1.64 -1.64 -1.50 -1.50 -0.79 -0.79 -0.36 -0.36 4.74 4.74 5.39 5.39 5.77 5.77 5.83 5.83
0.2 of the way from R to T: -1.67 -1.67 -1.46 -1.46 -0.74 -0.74 -0.37 -0.37 4.81 4.81 5.39 5.39 5.72 5.72 5.91 5.91
0.3 of the way from R to T: -1.66 -1.66 -1.42 -1.42 -0.67 -0.67 -0.40 -0.40 4.90 4.90 5.39 5.39 5.65 5.65 6.00 6.00
0.4 of the way from R to T: -1.60 -1.60 -1.38 -1.38 -0.60 -0.60 -0.42 -0.42 4.99 4.99 5.35 5.35 5.61 5.61 6.08 6.08
0.5 of the way from R to T: -1.53 -1.53 -1.32 -1.32 -0.56 -0.56 -0.43 -0.43 5.01 5.01 5.29 5.29 5.63 5.63 6.12 6.12
0.6 of the way from R to T: -1.47 -1.47 -1.22 -1.22 -0.57 -0.57 -0.42 -0.42 4.89 4.89 5.27 5.27 5.65 5.65 6.14 6.14
0.7 of the way from R to T: -1.44 -1.44 -1.08 -1.08 -0.60 -0.60 -0.40 -0.40 4.74 4.74 5.19 5.19 5.61 5.61 6.15 6.15
0.8 of the way from R to T: -1.41 -1.41 -0.95 -0.95 -0.65 -0.65 -0.39 -0.39 4.59 4.59 5.04 5.04 5.57 5.57 6.21 6.21
0.9 of the way from R to T: -1.39 -1.39 -0.84 -0.84 -0.69 -0.69 -0.38 -0.38 4.48 4.48 4.92 4.92 5.55 5.55 6.27 6.27
0.1 of the way from T to Z: -1.40 -1.40 -0.77 -0.77 -0.72 -0.72 -0.37 -0.37 4.41 4.41 4.89 4.89 5.56 5.56 6.30 6.30
0.2 of the way from T to Z: -1.43 -1.43 -0.79 -0.79 -0.67 -0.67 -0.35 -0.35 4.32 4.32 4.91 4.91 5.58 5.58 6.31 6.31
0.3 of the way from T to Z: -1.46 -1.46 -0.82 -0.82 -0.59 -0.59 -0.31 -0.31 4.21 4.21 4.93 4.93 5.60 5.60 6.33 6.33
0.4 of the way from T to Z: -1.50 -1.50 -0.86 -0.86 -0.51 -0.51 -0.27 -0.27 4.08 4.08 4.93 4.93 5.61 5.61 6.37 6.37
0.5 of the way from T to Z: -1.53 -1.53 -0.89 -0.89 -0.41 -0.41 -0.23 -0.23 3.96 3.96 4.92 4.92 5.61 5.61 6.41 6.41
0.6 of the way from T to Z: -1.56 -1.56 -0.92 -0.92 -0.33 -0.33 -0.19 -0.19 3.85 3.85 4.90 4.90 5.61 5.61 6.44 6.44
0.7 of the way from T to Z: -1.58 -1.58 -0.94 -0.94 -0.25 -0.25 -0.16 -0.16 3.76 3.76 4.88 4.88 5.60 5.60 6.46 6.46
0.8 of the way from T to Z: -1.60 -1.60 -0.96 -0.96 -0.19 -0.19 -0.14 -0.14 3.69 3.69 4.86 4.86 5.59 5.59 6.47 6.47
0.9 of the way from T to Z: -1.61 -1.61 -0.97 -0.97 -0.15 -0.15 -0.12 -0.12 3.64 3.64 4.85 4.85 5.59 5.59 6.47 6.47
0.1 of the way from X to U: -1.46 -1.46 -1.04 -1.04 -0.58 -0.58 -0.36 -0.36 3.04 3.04 4.53 4.53 5.91 5.91 6.44 6.44
0.2 of the way from X to U: -1.46 -1.46 -1.10 -1.10 -0.58 -0.58 -0.36 -0.36 3.10 3.10 4.58 4.58 5.93 5.93 6.54 6.54
0.3 of the way from X to U: -1.47 -1.47 -1.17 -1.17 -0.59 -0.59 -0.36 -0.36 3.21 3.21 4.64 4.64 5.98 5.98 6.64 6.64
0.4 of the way from X to U: -1.48 -1.48 -1.26 -1.26 -0.61 -0.61 -0.36 -0.36 3.35 3.35 4.74 4.74 6.04 6.04 6.67 6.67
0.5 of the way from X to U: -1.49 -1.49 -1.34 -1.34 -0.63 -0.63 -0.37 -0.37 3.54 3.54 4.85 4.85 6.10 6.10 6.62 6.62
0.6 of the way from X to U: -1.51 -1.51 -1.41 -1.41 -0.65 -0.65 -0.37 -0.37 3.76 3.76 4.97 4.97 6.12 6.12 6.48 6.48
0.7 of the way from X to U: -1.53 -1.53 -1.46 -1.46 -0.67 -0.67 -0.38 -0.38 4.01 4.01 5.09 5.09 6.00 6.00 6.36 6.36
0.8 of the way from X to U: -1.56 -1.56 -1.48 -1.48 -0.68 -0.68 -0.38 -0.38 4.29 4.29 5.17 5.17 5.74 5.74 6.35 6.35
0.9 of the way from X to U: -1.57 -1.57 -1.49 -1.49 -0.69 -0.69 -0.39 -0.39 4.59 4.59 5.15 5.15 5.53 5.53 6.35 6.35
0.1 of the way from Y to T: -1.47 -1.15 -0.75 -0.75 -0.65 -0.51 -0.45 -0.21 3.77 4.27 4.28 4.49 4.73 5.15 5.48 5.60
0.2 of the way from Y to T: -1.45 -1.17 -0.76 -0.75 -0.65 -0.54 -0.45 -0.21 3.78 4.29 4.30 4.61 4.81 5.17 5.55 5.65
0.3 of the way from Y to T: -1.42 -1.22 -0.76 -0.75 -0.66 -0.58 -0.45 -0.23 3.81 4.32 4.33 4.79 4.91 5.23 5.66 5.73
0.4 of the way from Y to T: -1.40 -1.27 -0.76 -0.75 -0.68 -0.62 -0.45 -0.25 3.87 4.36 4.37 5.00 5.00 5.33 5.81 5.84
0.5 of the way from Y to T: -1.39 -1.31 -0.77 -0.75 -0.69 -0.66 -0.44 -0.27 3.96 4.40 4.43 5.06 5.21 5.43 5.95 5.96
0.6 of the way from Y to T: -1.39 -1.34 -0.77 -0.75 -0.71 -0.69 -0.43 -0.29 4.06 4.43 4.50 5.08 5.40 5.50 5.96 5.99
0.7 of the way from Y to T: -1.38 -1.37 -0.78 -0.75 -0.73 -0.71 -0.42 -0.32 4.18 4.46 4.59 5.07 5.50 5.54 6.02 6.07
0.8 of the way from Y to T: -1.39 -1.38 -0.77 -0.75 -0.74 -0.72 -0.41 -0.34 4.29 4.48 4.69 5.02 5.53 5.56 6.15 6.16
0.9 of the way from Y to T: -1.39 -1.39 -0.77 -0.75 -0.75 -0.73 -0.40 -0.36 4.38 4.48 4.79 4.95 5.54 5.56 6.25 6.27
0.1 of the way from S to R: -1.40 -1.40 -1.10 -1.10 -0.82 -0.82 -0.30 -0.30 3.25 3.25 4.28 4.28 5.43 5.43 6.34 6.34
0.2 of the way from S to R: -1.42 -1.42 -1.16 -1.16 -0.81 -0.81 -0.30 -0.30 3.31 3.31 4.30 4.30 5.51 5.51 6.43 6.43
0.3 of the way from S to R: -1.45 -1.45 -1.23 -1.23 -0.79 -0.79 -0.31 -0.31 3.42 3.42 4.35 4.35 5.64 5.64 6.52 6.52
0.4 of the way from S to R: -1.50 -1.50 -1.31 -1.31 -0.79 -0.79 -0.31 -0.31 3.57 3.57 4.42 4.42 5.79 5.79 6.59 6.59
0.5 of the way from S to R: -1.54 -1.54 -1.37 -1.37 -0.79 -0.79 -0.32 -0.32 3.76 3.76 4.53 4.53 5.93 5.93 6.60 6.60
0.6 of the way from S to R: -1.58 -1.58 -1.42 -1.42 -0.79 -0.79 -0.33 -0.33 3.98 3.98 4.68 4.68 6.03 6.03 6.55 6.55
0.7 of the way from S to R: -1.61 -1.61 -1.47 -1.47 -0.80 -0.80 -0.34 -0.34 4.21 4.21 4.86 4.86 6.04 6.04 6.40 6.40
0.8 of the way from S to R: -1.62 -1.62 -1.50 -1.50 -0.80 -0.80 -0.35 -0.35 4.44 4.44 5.06 5.06 5.96 5.96 6.18 6.18
0.9 of the way from S to R: -1.62 -1.62 -1.52 -1.52 -0.81 -0.81 -0.35 -0.35 4.64 4.64 5.27 5.27 5.84 5.84 5.94 5.94
The density of states per eV and atom, smeared by 0.1 eV, against the energy in eV from the valence top. An orbital's share counts only what lies in the atoms' spheres. Energies with no states are left out. Columns: total, H s, N s, N p, S p, Sr d.
-4.2: 0.24 0.04 0.02 0.08 0.00 0.01
-4.0: 0.75 0.12 0.06 0.26 0.00 0.03
-3.8: 0.72 0.11 0.06 0.25 0.00 0.02
-3.6: 0.28 0.04 0.02 0.10 0.00 0.01
-3.4: 0.01 0.00 0.00 0.00 0.00 0.00
-2.6: 0.01 0.00 0.00 0.00 0.00 0.00
-2.4: 0.20 0.00 0.00 0.01 0.03 0.01
-2.2: 0.58 0.00 0.00 0.03 0.10 0.02
-2.0: 0.79 0.00 0.00 0.04 0.14 0.03
-1.8: 0.53 0.00 0.00 0.02 0.09 0.02
-1.6: 0.96 0.00 0.00 0.04 0.19 0.05
-1.4: 1.26 0.00 0.00 0.04 0.26 0.07
-1.2: 0.78 0.00 0.00 0.03 0.17 0.04
-1.0: 0.63 0.00 0.00 0.03 0.13 0.03
-0.8: 0.60 0.00 0.00 0.15 0.07 0.04
-0.6: 1.18 0.00 0.00 0.45 0.05 0.07
-0.4: 1.53 0.00 0.00 0.64 0.04 0.09
-0.2: 0.81 0.00 0.00 0.33 0.04 0.04
0.0: 0.16 0.00 0.00 0.06 0.01 0.01
2.8: 0.01 0.00 0.00 0.00 0.00 0.00
3.0: 0.07 0.00 0.00 0.00 0.00 0.02
3.2: 0.12 0.00 0.00 0.00 0.00 0.04
3.4: 0.11 0.00 0.00 0.00 0.00 0.03
3.6: 0.31 0.00 0.00 0.01 0.00 0.11
3.8: 0.39 0.00 0.00 0.01 0.00 0.13
4.0: 0.36 0.00 0.01 0.01 0.00 0.10
4.2: 0.39 0.00 0.00 0.01 0.00 0.12
4.4: 0.38 0.00 0.00 0.01 0.01 0.13
4.6: 0.51 0.00 0.01 0.02 0.01 0.16
4.8: 0.64 0.00 0.01 0.03 0.01 0.19
5.0: 0.79 0.00 0.01 0.04 0.01 0.21
5.2: 0.45 0.00 0.01 0.02 0.01 0.13
5.4: 0.48 0.00 0.00 0.02 0.01 0.16
5.6: 0.83 0.00 0.01 0.04 0.01 0.28
5.8: 0.65 0.00 0.01 0.03 0.01 0.23
6.0: 0.64 0.00 0.01 0.03 0.02 0.22
6.2: 0.73 0.00 0.01 0.04 0.02 0.25
6.4: 0.63 0.00 0.00 0.02 0.01 0.26
6.6: 0.81 0.00 0.01 0.03 0.02 0.34
6.8: 0.88 0.00 0.01 0.03 0.01 0.39
7.0: 0.77 0.00 0.00 0.03 0.01 0.37
7.2: 0.82 0.00 0.01 0.03 0.01 0.40
7.4: 0.80 0.00 0.00 0.02 0.01 0.41
7.6: 1.08 0.00 0.01 0.03 0.01 0.56
7.8: 0.96 0.00 0.01 0.02 0.01 0.51
8.0: 1.07 0.00 0.01 0.03 0.01 0.56
8.2: 1.05 0.00 0.01 0.03 0.01 0.55
8.4: 0.75 0.00 0.00 0.02 0.01 0.42
8.6: 0.73 0.00 0.00 0.02 0.01 0.41
8.8: 0.81 0.00 0.00 0.02 0.01 0.43
9.0: 0.57 0.00 0.00 0.01 0.01 0.31
9.2: 0.66 0.00 0.00 0.02 0.01 0.36
9.4: 0.63 0.00 0.00 0.02 0.02 0.34
9.6: 0.73 0.01 0.00 0.03 0.02 0.35
9.8: 0.67 0.00 0.00 0.03 0.02 0.33
10.0: 0.79 0.00 0.00 0.03 0.03 0.42

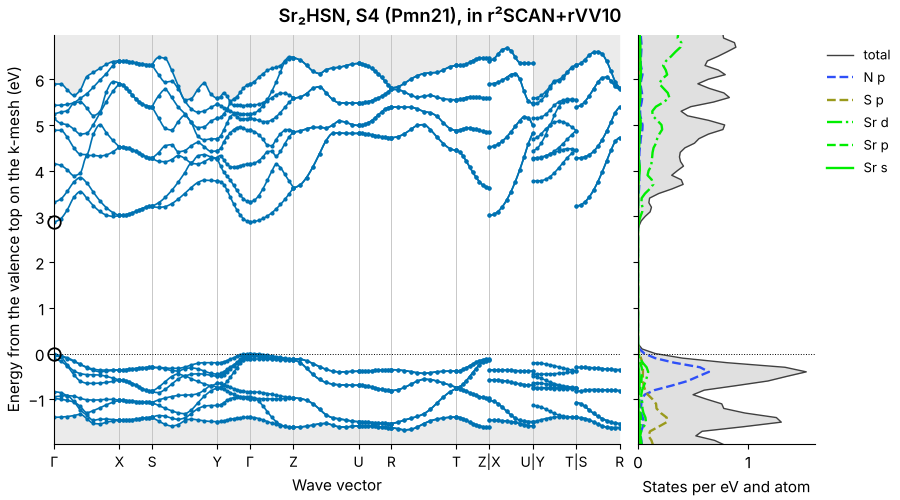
Bands and density of states of S4, in its cell of 10 atoms. The gap is 2.88 eV and direct. The valence top lies at Γ with most weight on N p, and the conduction bottom at Γ with most on Sr d. Dots are calculated levels and lines join them in order of energy; only 16 bands round the valence top were kept, and any others lie in the grey areas. Rings mark the band edges.

S432, an ordered state, has 10 atoms in the cell that was calculated.
Relaxed:
R-3m; a 4.141, b 4.141, c 38.271, α 90.0, β 90.0, γ 120.0
Sr 6c 0.333 0.667 0.046
Sr 6c 0.000 0.000 0.120
H 6c 0.000 0.000 0.222
S 3a 0.000 0.000 0.000
S 3b 0.333 0.667 0.167
N 6c 0.667 0.333 0.084
Sr has 6 S/N at 2.75–2.99 Å; H has 1 N at 1.03 Å.
By those neighbours, the Sr polyhedra share corners and edges with one another and form a three-dimensional network; no two H share an anion. All the bonds between cations and anions together form a three-dimensional network.
Volume 18.94 Å³/atom. Energy +21.9 meV/atom above DFT's lowest, where the learned potential had +21.5 above its own lowest of these.
On the final k-mesh, 7×7×2, the largest force is 0.003 eV/Å.
The gap is 2.46 eV, and the smallest direct one 2.79 eV.
The valence top lies at Γ, and is 67% N p, 24% S p and 3% Sr f, 2-fold degenerate or nearly so. Its inverse masses along x, y and z, as a mean over those bands, are 2.00, 2.00 and 1.15 per electron mass.
The conduction bottom lies at F, and is 91% Sr d and 6% N p. Its inverse masses along x, y and z are 1.87, 2.59 and 2.33 per electron mass.
The relaxation and the bands in r²SCAN+rVV10 took 1.4 CPU core-hours.
In our DFT code, on that code's own k-mesh, r²SCAN without rVV10 gives a gap of 2.50 eV and the hybrid with 23.0% exact exchange 3.99 eV. That share is 1/ε∞, with ε∞ = 4.34 from r²SCAN's linear response for this state. Adding the shift gives 3.95 eV.
The r²SCAN and hybrid runs together took 0.18 CPU core-hours.

S48, an ordered state, has 40 atoms in the cell that was calculated.
Relaxed:
Pm; a 6.049, b 4.021, c 31.937, α 90.0, β 90.5, γ 90.0
Sr 1a 0.238 0.000 0.972
Sr 1b 0.823 0.500 0.528
Sr 1b 0.729 0.500 0.789
Sr 1a 0.234 0.000 0.718
Sr 1a 0.238 0.000 0.596
Sr 1a 0.135 0.000 0.857
Sr 1b 0.806 0.500 0.657
Sr 1b 0.635 0.500 0.902
Sr 1a 0.269 0.000 0.474
Sr 1b 0.745 0.500 0.037
Sr 1b 0.753 0.500 0.286
Sr 1a 0.253 0.000 0.222
Sr 1a 0.352 0.000 0.108
Sr 1a 0.145 0.000 0.359
Sr 1b 0.854 0.500 0.151
Sr 1b 0.643 0.500 0.398
H 1a 0.573 0.000 0.834
H 1b 0.382 0.500 0.543
H 1b 0.076 0.500 0.925
H 1b 0.370 0.500 0.660
H 1a 0.588 0.000 0.331
H 1a 0.908 0.000 0.083
H 1b 0.094 0.500 0.426
H 1b 0.413 0.500 0.175
S 1a 0.727 0.000 0.592
S 1b 0.232 0.500 0.789
S 1a 0.727 0.000 0.721
S 1a 0.741 0.000 0.968
S 1b 0.242 0.500 0.041
S 1b 0.255 0.500 0.292
S 1a 0.749 0.000 0.217
S 1a 0.766 0.000 0.463
N 1a 0.731 0.000 0.847
N 1b 0.217 0.500 0.535
N 1b 0.234 0.500 0.912
N 1b 0.199 0.500 0.658
N 1a 0.745 0.000 0.344
N 1a 0.752 0.000 0.096
N 1b 0.250 0.500 0.413
N 1b 0.254 0.500 0.163
Sr has 5 or 6 S/N at 2.38–3.09 Å; H has 1 N at 1.03–1.04 Å.
By those neighbours, the Sr polyhedra share corners and edges with one another and form a three-dimensional network; no two H share an anion. All the bonds between cations and anions together form a three-dimensional network.
Volume 19.42 Å³/atom. Energy +6.9 meV/atom above DFT's lowest, where the learned potential had +6.5 above its own lowest of these.
On the final k-mesh, 6×4×1, the largest force is 0.041 eV/Å.
The gap is 2.69 eV, and direct.
The valence top lies at k = (0.000, 0.000, 0.000) in the calculated cell's axes, and is 82% N p, 6% S p, 5% Sr d and 3% Sr p, 2-fold degenerate or nearly so. Its inverse masses along x, y and z, as a mean over those bands, are 0.18, 1.08 and 0.75 per electron mass.
The conduction bottom lies at k = (0.000, 0.000, 0.000) in the calculated cell's axes, and is 97% Sr d. Its inverse masses along x, y and z are 0.70, 3.07 and 2.05 per electron mass.
The relaxation and the bands in r²SCAN+rVV10 took 22.22 CPU core-hours.
In our DFT code, on that code's own k-mesh, r²SCAN without rVV10 gives a gap of 2.73 eV and the hybrid with 23.4% exact exchange 4.28 eV. That share is 1/ε∞, with ε∞ = 4.28 from r²SCAN's linear response for S1, since this one's own ε∞ wasn't calculated. Adding the shift gives 4.24 eV.

S5, an ordered state, has 40 atoms in the cell that was calculated.
Its relaxation, from the learned potential's structure, with the volume in Å³/atom, the pressure in GPa, the largest force in eV/Å and the energy in meV/atom above the last step's:
19.126 +0.61 0.073 +0.77
19.511 -0.44 0.074 +0.65
19.331 -0.02 0.023 0.00
Relaxed:
Pm; a 6.017, b 4.021, c 31.973, α 90.0, β 91.5, γ 90.0
Sr 1b 0.760 0.500 0.034
Sr 1a 0.184 0.000 0.469
Sr 1a 0.286 0.000 0.218
Sr 1b 0.791 0.500 0.284
Sr 1b 0.771 0.500 0.399
Sr 1b 0.878 0.500 0.148
Sr 1a 0.204 0.000 0.354
Sr 1a 0.372 0.000 0.104
Sr 1b 0.693 0.500 0.535
Sr 1a 0.248 0.000 0.969
Sr 1a 0.220 0.000 0.719
Sr 1b 0.724 0.500 0.784
Sr 1b 0.637 0.500 0.898
Sr 1b 0.812 0.500 0.649
Sr 1a 0.132 0.000 0.855
Sr 1a 0.305 0.000 0.605
H 1b 0.442 0.500 0.172
H 1b 0.335 0.500 0.423
H 1a 0.929 0.000 0.080
H 1a 0.640 0.000 0.330
H 1b 0.376 0.500 0.673
H 1b 0.080 0.500 0.923
H 1a 0.862 0.000 0.581
H 1a 0.569 0.000 0.830
S 1a 0.679 0.000 0.466
S 1a 0.783 0.000 0.214
S 1b 0.295 0.500 0.287
S 1b 0.258 0.500 0.038
S 1a 0.750 0.000 0.965
S 1a 0.716 0.000 0.715
S 1b 0.228 0.500 0.788
S 1b 0.191 0.500 0.539
N 1b 0.282 0.500 0.159
N 1b 0.175 0.500 0.410
N 1a 0.773 0.000 0.093
N 1a 0.799 0.000 0.343
N 1b 0.216 0.500 0.660
N 1b 0.236 0.500 0.910
N 1a 0.706 0.000 0.594
N 1a 0.728 0.000 0.843
Sr has 5 or 6 S/N at 2.45–3.03 Å; H has 1 N at 1.03–1.04 Å.
By those neighbours, the Sr polyhedra share corners and edges with one another and form a three-dimensional network; no two H share an anion. All the bonds between cations and anions together form a three-dimensional network.

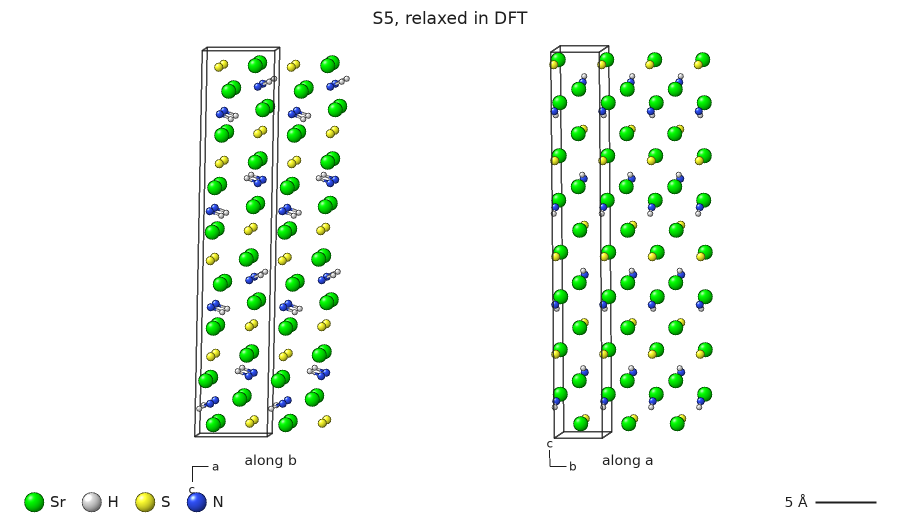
S5, relaxed in DFT, seen along b (left) and along a (right), with its conventional cell outlined. The bonds of Sr are left out.

Volume 19.33 Å³/atom. Energy +1.0 meV/atom above DFT's lowest, where the learned potential had +0.7 above its own lowest of these.
On the final k-mesh, 6×4×1, the largest force is 0.045 eV/Å.
The gap is 2.83 eV, and direct.
The valence top lies at k = (0.000, 0.000, 0.000) in the calculated cell's axes, and is 65% N p, 23% S p and 5% Sr d. Its inverse masses along x, y and z are 0.32, 2.62 and 0.43 per electron mass.
The conduction bottom lies at k = (0.000, 0.000, 0.000) in the calculated cell's axes, and is 97% Sr d. Its inverse masses along x, y and z are 0.76, 3.08 and 2.93 per electron mass.
The relaxation and the bands in r²SCAN+rVV10 took 12.53 CPU core-hours.
In our DFT code, on that code's own k-mesh, r²SCAN without rVV10 gives a gap of 2.87 eV and the hybrid with 23.4% exact exchange 4.39 eV. That share is 1/ε∞, with ε∞ = 4.28 from r²SCAN's linear response for S1, since this one's own ε∞ wasn't calculated. Adding the shift gives 4.35 eV.
The density of states per eV and atom, smeared by 0.1 eV, against the energy in eV from the valence top. An orbital's share counts only what lies in the atoms' spheres. Energies with no states are left out. Columns: total, H s, N s, N p, S p, Sr d.
-4.4: 0.01 0.00 0.00 0.00 0.00 0.00
-4.2: 0.36 0.05 0.03 0.12 0.00 0.02
-4.0: 0.81 0.12 0.06 0.28 0.00 0.03
-3.8: 0.62 0.10 0.05 0.22 0.00 0.02
-3.6: 0.18 0.03 0.01 0.07 0.00 0.01
-2.6: 0.03 0.00 0.00 0.00 0.01 0.00
-2.4: 0.28 0.00 0.00 0.01 0.05 0.01
-2.2: 0.63 0.00 0.00 0.03 0.11 0.02
-2.0: 0.74 0.00 0.00 0.03 0.13 0.02
-1.8: 0.60 0.00 0.00 0.03 0.11 0.03
-1.6: 1.12 0.00 0.00 0.05 0.22 0.06
-1.4: 1.10 0.00 0.00 0.03 0.23 0.06
-1.2: 0.78 0.00 0.00 0.03 0.17 0.04
-1.0: 0.57 0.00 0.00 0.04 0.11 0.03
-0.8: 0.69 0.00 0.00 0.21 0.06 0.04
-0.6: 1.21 0.00 0.00 0.48 0.04 0.07
-0.4: 1.59 0.00 0.00 0.67 0.05 0.09
-0.2: 0.59 0.00 0.00 0.23 0.03 0.03
0.0: 0.09 0.00 0.00 0.03 0.01 0.00
2.8: 0.03 0.00 0.00 0.00 0.00 0.01
3.0: 0.09 0.00 0.00 0.00 0.00 0.03
3.2: 0.12 0.00 0.00 0.00 0.00 0.04
3.4: 0.19 0.00 0.00 0.01 0.00 0.06
3.6: 0.32 0.00 0.00 0.01 0.00 0.10
3.8: 0.35 0.00 0.00 0.01 0.00 0.11
4.0: 0.43 0.00 0.01 0.01 0.01 0.13
4.2: 0.31 0.00 0.00 0.01 0.00 0.10
4.4: 0.42 0.00 0.00 0.02 0.01 0.13
4.6: 0.53 0.00 0.01 0.02 0.01 0.17
4.8: 0.66 0.00 0.01 0.03 0.01 0.20
5.0: 0.63 0.00 0.01 0.03 0.01 0.19
5.2: 0.56 0.00 0.01 0.03 0.01 0.17
5.4: 0.57 0.00 0.01 0.03 0.01 0.18
5.6: 0.68 0.00 0.01 0.03 0.01 0.24
5.8: 0.66 0.00 0.01 0.03 0.01 0.23
6.0: 0.75 0.00 0.01 0.04 0.02 0.27

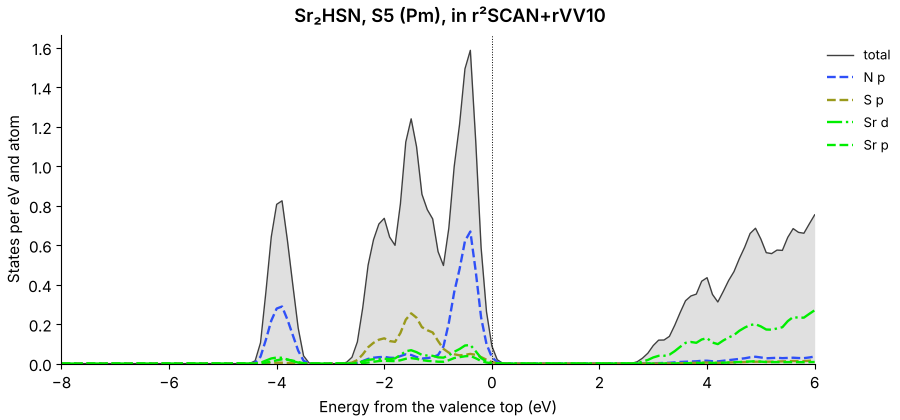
Density of states of S5, smeared by 0.1 eV. The gap on the k-mesh is 2.83 eV. The valence top has most weight on N p, and the conduction bottom on Sr d. No bands along a path were calculated for this cell of 40 atoms.

S6, an ordered state, has 30 atoms in the cell that was calculated.
Its relaxation, from the learned potential's structure, with the volume in Å³/atom, the pressure in GPa, the largest force in eV/Å and the energy in meV/atom above the last step's:
19.147 +0.61 0.070 +0.80
19.532 -0.43 0.069 +0.70
19.348 -0.01 0.027 0.00
Relaxed:
P21/m; a 6.018, b 4.022, c 23.995, α 90.0, β 92.1, γ 90.0
Sr 2e 0.742 0.750 0.956
Sr 2e 0.207 0.250 0.711
Sr 2e 0.619 0.750 0.805
Sr 2e 0.127 0.250 0.863
Sr 2e 0.699 0.750 0.623
Sr 2e 0.716 0.750 0.470
H 2e 0.054 0.750 0.772
H 2e 0.572 0.250 0.895
H 2e 0.151 0.750 0.438
S 2e 0.710 0.250 0.716
S 2e 0.244 0.750 0.951
S 2e 0.805 0.250 0.381
N 2e 0.214 0.750 0.789
N 2e 0.727 0.250 0.878
N 2e 0.311 0.750 0.455
Sr has 5 or 6 S/N at 2.45–3.03 Å; H has 1 N at 1.03–1.04 Å.
By those neighbours, the Sr polyhedra share corners and edges with one another and form a three-dimensional network; no two H share an anion. All the bonds between cations and anions together form a three-dimensional network.

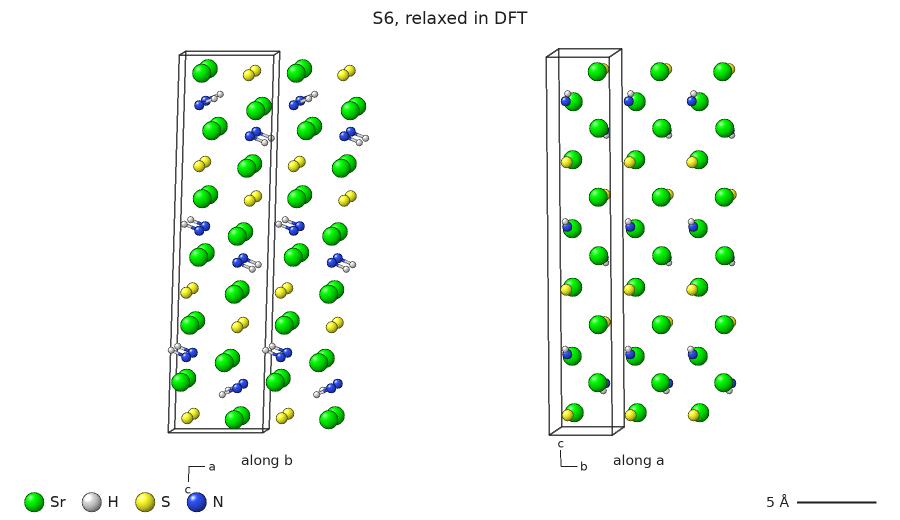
S6, relaxed in DFT, seen along b (left) and along a (right), with its conventional cell outlined. The bonds of Sr are left out.

Volume 19.35 Å³/atom. Energy +1.3 meV/atom above DFT's lowest, where the learned potential had +0.9 above its own lowest of these.
On the final k-mesh, 6×4×1, the largest force is 0.048 eV/Å.
The gap is 2.82 eV, and direct.
The valence top lies at Γ, and is 65% N p, 23% S p and 5% Sr d. Its inverse masses along x, y and z are 0.30, 2.85 and 0.65 per electron mass.
The conduction bottom lies at Γ, and is 97% Sr d. Its inverse masses along x, y and z are 0.73, 3.10 and 2.96 per electron mass.
The relaxation and the bands in r²SCAN+rVV10 took 478 s on 60 CPU cores (Intel(R) Xeon(R) Processor).
In our DFT code, on that code's own k-mesh, r²SCAN without rVV10 gives a gap of 2.86 eV and the hybrid with 23.4% exact exchange 4.38 eV. That share is 1/ε∞, with ε∞ = 4.27 from r²SCAN's linear response for S3, since this one's own ε∞ wasn't calculated. Adding the shift gives 4.34 eV.
The bands nearest the valence top, in eV from it:
Γ: -0.40 -0.35 -0.27 -0.18 -0.18 -0.12 -0.07 0.00 2.82 3.10 3.48 3.51 3.58 3.75 3.97 4.17
Z: -0.60 -0.60 -0.38 -0.38 -0.38 -0.38 -0.35 -0.35 2.84 2.84 3.07 3.07 3.15 3.15 4.16 4.16
D: -0.63 -0.63 -0.39 -0.39 -0.37 -0.37 -0.35 -0.35 2.86 2.86 3.01 3.01 3.20 3.20 4.12 4.12
B: -0.28 -0.27 -0.24 -0.22 -0.22 -0.20 -0.11 -0.03 2.99 3.02 3.18 3.40 3.96 3.98 4.01 4.06
A: -0.36 -0.35 -0.30 -0.30 -0.28 -0.24 -0.20 -0.15 3.51 3.70 3.76 3.94 4.29 4.54 4.58 4.73
E: -0.69 -0.69 -0.49 -0.49 -0.42 -0.42 -0.41 -0.41 4.53 4.53 4.61 4.61 4.91 4.91 5.09 5.09
C_2: -0.68 -0.68 -0.49 -0.49 -0.42 -0.42 -0.41 -0.41 4.50 4.50 4.72 4.72 4.77 4.77 5.16 5.16
Y_2: -0.41 -0.38 -0.36 -0.32 -0.20 -0.18 -0.17 -0.13 3.43 3.62 4.04 4.06 4.20 4.28 4.47 4.78
0.5 of the way from Γ to Z: -0.49 -0.46 -0.42 -0.40 -0.38 -0.36 -0.33 -0.28 3.25 3.36 3.38 3.72 3.78 3.90 3.94 4.18
0.5 of the way from Z to D: -0.61 -0.61 -0.38 -0.38 -0.37 -0.37 -0.35 -0.35 2.85 2.85 3.04 3.04 3.18 3.18 4.14 4.14
0.5 of the way from D to B: -0.49 -0.47 -0.41 -0.41 -0.35 -0.34 -0.34 -0.29 3.25 3.34 3.42 3.73 3.81 3.84 3.94 4.20
0.5 of the way from B to Γ: -0.36 -0.32 -0.28 -0.19 -0.16 -0.14 -0.10 -0.01 2.87 3.13 3.22 3.48 3.80 3.85 3.98 4.13
0.5 of the way from Γ to A: -0.38 -0.36 -0.31 -0.22 -0.20 -0.18 -0.17 -0.07 3.04 3.42 3.72 3.92 3.98 4.04 4.38 4.45
0.5 of the way from A to E: -0.59 -0.56 -0.55 -0.52 -0.51 -0.40 -0.39 -0.38 4.49 4.60 4.65 4.71 4.85 4.94 4.96 4.99
0.5 of the way from E to Z: -0.64 -0.64 -0.42 -0.42 -0.39 -0.39 -0.38 -0.38 3.37 3.37 3.56 3.56 3.73 3.73 4.38 4.38
0.5 of the way from Z to C_2: -0.64 -0.64 -0.42 -0.42 -0.40 -0.40 -0.38 -0.38 3.37 3.37 3.60 3.60 3.69 3.69 4.45 4.45
0.5 of the way from C_2 to Y_2: -0.60 -0.56 -0.56 -0.51 -0.51 -0.40 -0.39 -0.38 4.46 4.60 4.62 4.81 4.85 4.91 4.95 5.07
0.5 of the way from Y_2 to Γ: -0.40 -0.38 -0.29 -0.26 -0.17 -0.16 -0.14 -0.06 3.01 3.60 3.68 3.77 3.97 3.98 4.39 4.59
The density of states per eV and atom, smeared by 0.1 eV, against the energy in eV from the valence top. An orbital's share counts only what lies in the atoms' spheres. Energies with no states are left out. Columns: total, H s, N s, N p, S p, Sr d.
-4.4: 0.02 0.00 0.00 0.01 0.00 0.00
-4.2: 0.38 0.06 0.03 0.13 0.00 0.02
-4.0: 0.82 0.13 0.06 0.28 0.00 0.03
-3.8: 0.61 0.10 0.05 0.22 0.00 0.02
-3.6: 0.16 0.03 0.01 0.06 0.00 0.00
-2.6: 0.04 0.00 0.00 0.00 0.01 0.00
-2.4: 0.29 0.00 0.00 0.01 0.05 0.01
-2.2: 0.63 0.00 0.00 0.03 0.11 0.02
-2.0: 0.74 0.00 0.00 0.03 0.13 0.02
-1.8: 0.63 0.00 0.00 0.03 0.12 0.03
-1.6: 1.13 0.00 0.00 0.05 0.22 0.06
-1.4: 1.07 0.00 0.00 0.03 0.23 0.06
-1.2: 0.78 0.00 0.00 0.03 0.17 0.04
-1.0: 0.54 0.00 0.00 0.04 0.11 0.03
-0.8: 0.69 0.00 0.00 0.21 0.06 0.04
-0.6: 1.32 0.00 0.00 0.52 0.04 0.08
-0.4: 1.51 0.00 0.00 0.64 0.05 0.09
-0.2: 0.55 0.00 0.00 0.22 0.03 0.03
0.0: 0.09 0.00 0.00 0.03 0.01 0.00
2.8: 0.04 0.00 0.00 0.00 0.00 0.01
3.0: 0.10 0.00 0.00 0.00 0.00 0.03
3.2: 0.11 0.00 0.00 0.00 0.00 0.04
3.4: 0.17 0.00 0.00 0.01 0.00 0.06
3.6: 0.40 0.00 0.00 0.01 0.00 0.13
3.8: 0.33 0.00 0.00 0.01 0.00 0.09
4.0: 0.39 0.00 0.01 0.01 0.00 0.11
4.2: 0.34 0.00 0.00 0.01 0.00 0.11
4.4: 0.45 0.00 0.00 0.02 0.01 0.14
4.6: 0.53 0.00 0.01 0.03 0.01 0.16
4.8: 0.67 0.00 0.01 0.03 0.01 0.20
5.0: 0.57 0.00 0.01 0.03 0.01 0.17
5.2: 0.51 0.00 0.01 0.03 0.01 0.15
5.4: 0.65 0.00 0.01 0.03 0.01 0.21
5.6: 0.68 0.00 0.01 0.03 0.01 0.24
5.8: 0.76 0.00 0.01 0.03 0.01 0.27
6.0: 0.67 0.00 0.01 0.03 0.01 0.23
6.2: 0.67 0.00 0.01 0.03 0.01 0.24
6.4: 0.66 0.00 0.01 0.03 0.02 0.25
6.6: 0.80 0.00 0.01 0.03 0.02 0.34
6.8: 0.88 0.00 0.00 0.03 0.01 0.41

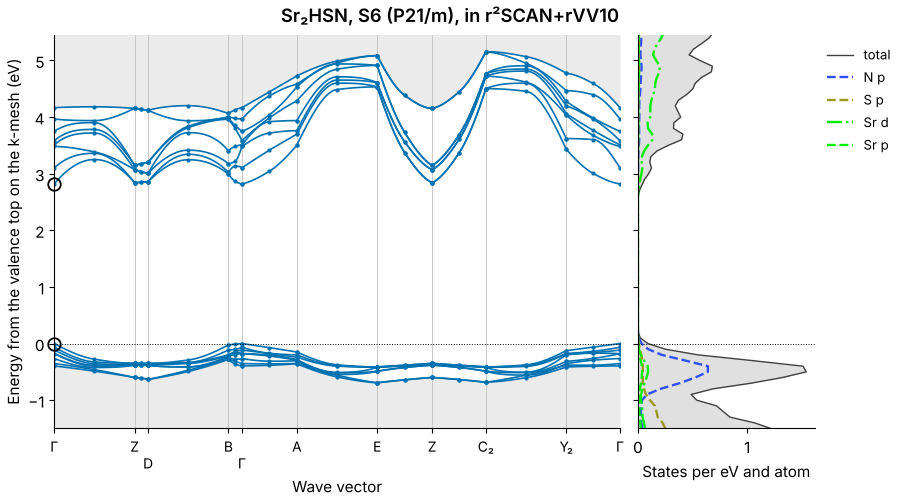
Bands and density of states of S6, in its cell of 30 atoms. The gap is 2.82 eV and direct. The valence top lies at Γ with most weight on N p, and the conduction bottom at Γ with most on Sr d. Dots are calculated levels and lines join them in order of energy; only 16 bands round the valence top were kept, and any others lie in the grey areas. Rings mark the band edges.

S7, an ordered state, has 30 atoms in the cell that was calculated.
Its relaxation, from the learned potential's structure, with the volume in Å³/atom, the pressure in GPa, the largest force in eV/Å and the energy in meV/atom above the last step's:
19.145 +0.60 0.073 +0.79
19.530 -0.43 0.073 +0.69
19.350 -0.06 0.034 0.00
Relaxed:
Pm; a 6.018, b 4.023, c 23.995, α 90.0, β 92.1, γ 90.0
Sr 1a 0.009 0.000 0.958
Sr 1b 0.474 0.500 0.712
Sr 1a 0.089 0.000 0.806
Sr 1b 0.598 0.500 0.864
Sr 1a 0.962 0.000 0.625
Sr 1b 0.563 0.500 0.378
Sr 1a 0.979 0.000 0.471
Sr 1b 0.546 0.500 0.532
Sr 1a 0.055 0.000 0.290
Sr 1b 0.521 0.500 0.045
Sr 1a 0.136 0.000 0.139
Sr 1b 0.644 0.500 0.197
H 1a 0.644 0.000 0.773
H 1b 0.162 0.500 0.897
H 1a 0.414 0.000 0.439
H 1b 0.111 0.500 0.564
H 1a 0.691 0.000 0.106
H 1b 0.209 0.500 0.229
S 1b 0.971 0.500 0.718
S 1a 0.505 0.000 0.953
S 1b 0.067 0.500 0.383
S 1a 0.457 0.000 0.620
S 1b 0.019 0.500 0.050
S 1a 0.552 0.000 0.285
N 1a 0.489 0.000 0.791
N 1b 0.002 0.500 0.879
N 1a 0.573 0.000 0.456
N 1b 0.951 0.500 0.547
N 1a 0.536 0.000 0.124
N 1b 0.049 0.500 0.212
Sr has 5 or 6 S/N at 2.45–3.03 Å; H has 1 N at 1.03–1.04 Å.
By those neighbours, the Sr polyhedra share corners and edges with one another and form a three-dimensional network; no two H share an anion. All the bonds between cations and anions together form a three-dimensional network.

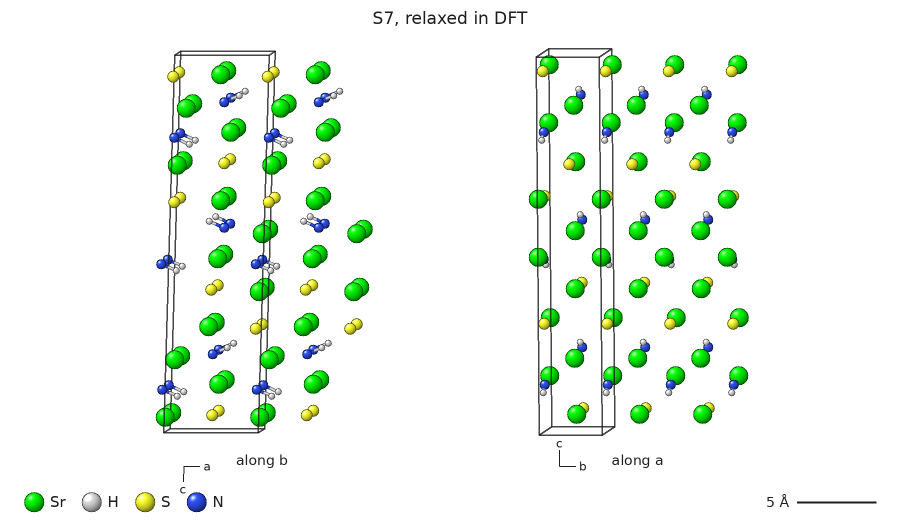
S7, relaxed in DFT, seen along b (left) and along a (right), with its conventional cell outlined. The bonds of Sr are left out.

Volume 19.35 Å³/atom. Energy +1.4 meV/atom above DFT's lowest, where the learned potential had +0.9 above its own lowest of these.
On the final k-mesh, 6×4×1, the largest force is 0.050 eV/Å.
The gap is 2.81 eV, and direct.
The valence top lies at Γ, and is 65% N p, 23% S p, 5% Sr d and 3% Sr f. Its inverse masses along x, y and z are 0.32, 2.83 and 0.65 per electron mass.
The conduction bottom lies at Γ, and is 97% Sr d. Its inverse masses along x, y and z are 0.74, 3.06 and 2.94 per electron mass.
The relaxation and the bands in r²SCAN+rVV10 took 558 s on 60 CPU cores (Intel(R) Xeon(R) Processor).
In our DFT code, on that code's own k-mesh, r²SCAN without rVV10 gives a gap of 2.85 eV and the hybrid with 23.4% exact exchange 4.37 eV. That share is 1/ε∞, with ε∞ = 4.27 from r²SCAN's linear response for S3, since this one's own ε∞ wasn't calculated. Adding the shift gives 4.33 eV.
The bands nearest the valence top, in eV from it:
Γ: -0.40 -0.35 -0.26 -0.18 -0.18 -0.11 -0.10 0.00 2.81 3.11 3.45 3.50 3.59 3.77 4.06 4.11
Z: -0.60 -0.60 -0.39 -0.39 -0.38 -0.36 -0.36 -0.34 2.85 2.85 3.08 3.08 3.15 3.15 4.14 4.15
D: -0.63 -0.63 -0.40 -0.39 -0.36 -0.36 -0.35 -0.35 2.86 2.86 3.02 3.02 3.20 3.20 4.09 4.11
B: -0.30 -0.28 -0.24 -0.22 -0.22 -0.19 -0.11 -0.03 2.98 3.02 3.19 3.43 3.77 4.01 4.08 4.15
A: -0.37 -0.34 -0.32 -0.28 -0.26 -0.23 -0.22 -0.17 3.52 3.73 3.74 3.88 4.28 4.52 4.56 4.78
E: -0.69 -0.69 -0.49 -0.49 -0.42 -0.42 -0.41 -0.41 4.55 4.56 4.69 4.70 4.80 4.83 4.93 4.94
C_2: -0.69 -0.69 -0.49 -0.49 -0.42 -0.42 -0.40 -0.40 4.55 4.55 4.70 4.71 4.77 4.79 4.99 5.04
Y_2: -0.40 -0.36 -0.35 -0.32 -0.20 -0.18 -0.18 -0.14 3.44 3.64 3.96 4.10 4.12 4.34 4.46 4.82
0.5 of the way from Γ to Z: -0.49 -0.47 -0.42 -0.39 -0.38 -0.35 -0.32 -0.28 3.26 3.36 3.39 3.70 3.78 3.91 3.93 4.24
0.5 of the way from Z to D: -0.61 -0.61 -0.40 -0.39 -0.37 -0.36 -0.35 -0.34 2.85 2.85 3.04 3.05 3.18 3.18 4.12 4.13
0.5 of the way from D to B: -0.48 -0.47 -0.41 -0.41 -0.35 -0.34 -0.33 -0.29 3.25 3.34 3.42 3.70 3.81 3.85 3.92 4.22
0.5 of the way from B to Γ: -0.33 -0.32 -0.28 -0.19 -0.16 -0.14 -0.12 -0.01 2.86 3.14 3.21 3.51 3.72 3.86 4.07 4.12
0.5 of the way from Γ to A: -0.38 -0.35 -0.30 -0.21 -0.21 -0.19 -0.18 -0.08 3.04 3.41 3.72 3.90 4.01 4.06 4.35 4.51
0.5 of the way from A to E: -0.61 -0.57 -0.54 -0.49 -0.45 -0.42 -0.40 -0.38 4.51 4.60 4.70 4.71 4.82 4.92 4.93 4.94
0.5 of the way from E to Z: -0.64 -0.64 -0.43 -0.42 -0.40 -0.40 -0.38 -0.37 3.38 3.39 3.54 3.61 3.69 3.77 4.31 4.43
0.5 of the way from Z to C_2: -0.64 -0.64 -0.43 -0.42 -0.40 -0.40 -0.37 -0.37 3.38 3.38 3.57 3.59 3.71 3.73 4.35 4.36
0.5 of the way from C_2 to Y_2: -0.60 -0.58 -0.55 -0.47 -0.45 -0.43 -0.40 -0.38 4.47 4.59 4.66 4.83 4.87 4.88 4.91 5.00
0.5 of the way from Y_2 to Γ: -0.40 -0.37 -0.30 -0.24 -0.18 -0.16 -0.14 -0.07 3.00 3.59 3.68 3.77 3.97 4.02 4.37 4.54
The density of states per eV and atom, smeared by 0.1 eV, against the energy in eV from the valence top. An orbital's share counts only what lies in the atoms' spheres. Energies with no states are left out. Columns: total, H s, N s, N p, S p, Sr d.
-4.4: 0.02 0.00 0.00 0.01 0.00 0.00
-4.2: 0.38 0.06 0.03 0.13 0.00 0.02
-4.0: 0.81 0.13 0.06 0.28 0.00 0.03
-3.8: 0.62 0.10 0.05 0.22 0.00 0.02
-3.6: 0.17 0.03 0.01 0.06 0.00 0.00
-2.6: 0.03 0.00 0.00 0.00 0.00 0.00
-2.4: 0.32 0.00 0.00 0.01 0.05 0.01
-2.2: 0.61 0.00 0.00 0.03 0.10 0.02
-2.0: 0.76 0.00 0.00 0.03 0.13 0.03
-1.8: 0.56 0.00 0.00 0.03 0.10 0.03
-1.6: 1.15 0.00 0.00 0.05 0.23 0.06
-1.4: 1.11 0.00 0.00 0.03 0.24 0.06
-1.2: 0.77 0.00 0.00 0.03 0.17 0.04
-1.0: 0.53 0.00 0.00 0.04 0.11 0.03
-0.8: 0.67 0.00 0.00 0.20 0.05 0.04
-0.6: 1.32 0.00 0.00 0.52 0.04 0.08
-0.4: 1.51 0.00 0.00 0.64 0.05 0.09
-0.2: 0.57 0.00 0.00 0.22 0.03 0.03
0.0: 0.09 0.00 0.00 0.03 0.01 0.00
2.8: 0.04 0.00 0.00 0.00 0.00 0.01
3.0: 0.10 0.00 0.00 0.00 0.00 0.03
3.2: 0.11 0.00 0.00 0.00 0.00 0.04
3.4: 0.19 0.00 0.00 0.01 0.00 0.06
3.6: 0.38 0.00 0.00 0.01 0.00 0.12
3.8: 0.34 0.00 0.00 0.01 0.00 0.10
4.0: 0.39 0.00 0.01 0.01 0.00 0.11
4.2: 0.36 0.00 0.00 0.01 0.00 0.12
4.4: 0.45 0.00 0.00 0.02 0.01 0.15
4.6: 0.50 0.00 0.01 0.02 0.01 0.15
4.8: 0.66 0.00 0.01 0.03 0.01 0.19
5.0: 0.63 0.00 0.01 0.03 0.01 0.18
5.2: 0.47 0.00 0.01 0.02 0.01 0.15
5.4: 0.61 0.00 0.01 0.03 0.01 0.20
5.6: 0.75 0.00 0.01 0.03 0.01 0.27
5.8: 0.68 0.00 0.01 0.03 0.01 0.24
6.0: 0.68 0.00 0.01 0.03 0.02 0.23
6.2: 0.68 0.00 0.01 0.03 0.02 0.24
6.4: 0.68 0.00 0.01 0.03 0.01 0.27
6.6: 0.83 0.00 0.01 0.03 0.02 0.36

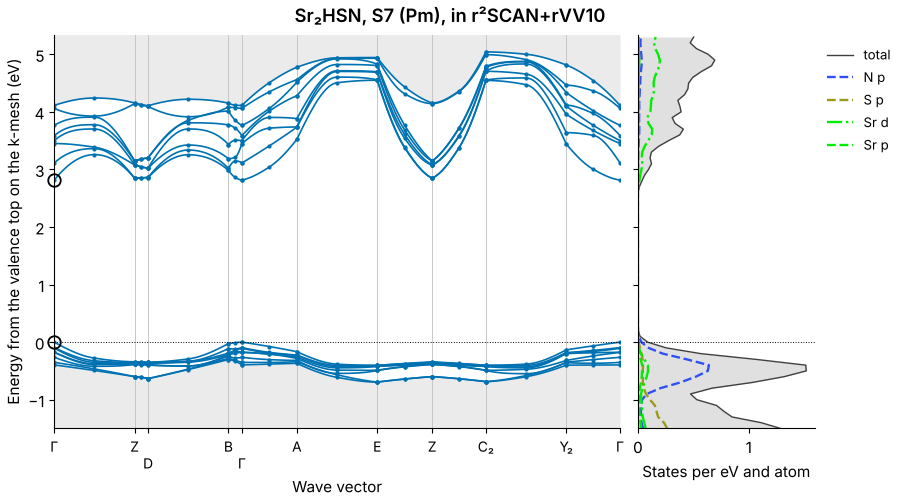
Bands and density of states of S7, in its cell of 30 atoms. The gap is 2.81 eV and direct. The valence top lies at Γ with most weight on N p, and the conduction bottom at Γ with most on Sr d. Dots are calculated levels and lines join them in order of energy; only 16 bands round the valence top were kept, and any others lie in the grey areas. Rings mark the band edges.

S74, an ordered state, has 40 atoms in the cell that was calculated.
Relaxed:
P1; a 6.046, b 8.028, c 16.033, α 90.0, β 90.5, γ 90.3
Sr 0.259 0.246 0.056
Sr 0.758 0.487 0.923
Sr 0.802 0.485 0.429
Sr 0.256 0.249 0.555
Sr 0.358 0.234 0.784
Sr 0.181 0.259 0.304
Sr 0.859 0.486 0.698
Sr 0.675 0.487 0.196
Sr 0.259 0.728 0.056
Sr 0.761 0.987 0.925
Sr 0.759 0.986 0.427
Sr 0.250 0.729 0.557
Sr 0.358 0.740 0.785
Sr 0.177 0.716 0.304
Sr 0.856 0.987 0.696
Sr 0.753 0.988 0.193
H 0.614 0.217 0.318
H 0.918 0.238 0.832
H 0.370 0.515 0.428
H 0.418 0.491 0.653
H 0.611 0.757 0.316
H 0.918 0.739 0.832
H 0.110 0.485 0.164
H 0.409 0.988 0.646
S 0.254 0.487 0.916
S 0.751 0.238 0.565
S 0.264 0.987 0.425
S 0.762 0.243 0.061
S 0.258 0.987 0.920
S 0.260 0.988 0.185
S 0.745 0.734 0.565
S 0.761 0.732 0.061
N 0.781 0.241 0.311
N 0.760 0.236 0.806
N 0.202 0.489 0.429
N 0.258 0.487 0.676
N 0.777 0.732 0.311
N 0.760 0.738 0.806
N 0.274 0.487 0.183
N 0.256 0.987 0.675
Sr has 5 or 6 S/N at 2.42–3.06 Å; H has 1 N at 1.03–1.04 Å.
By those neighbours, the Sr polyhedra share corners and edges with one another and form a three-dimensional network; no two H share an anion. All the bonds between cations and anions together form a three-dimensional network.
Volume 19.45 Å³/atom. Energy +7.9 meV/atom above DFT's lowest, where the learned potential had +7.5 above its own lowest of these.
On the final k-mesh, 4×3×2, the largest force is 0.054 eV/Å.
The gap is 2.83 eV, and direct.
The valence top lies at k = (0.000, 0.000, 0.000) in the calculated cell's axes, and is 68% N p, 19% S p and 6% Sr d. Its inverse masses along x, y and z are 0.25, 1.12 and 0.80 per electron mass.
The conduction bottom lies at k = (0.000, 0.000, 0.000) in the calculated cell's axes, and is 95% Sr d. Its inverse masses along x, y and z are 1.30, 2.02 and 1.25 per electron mass.
The relaxation and the bands in r²SCAN+rVV10 took 15.72 CPU core-hours.
In our DFT code, on that code's own k-mesh, r²SCAN without rVV10 gives a gap of 2.87 eV and the hybrid with 23.4% exact exchange 4.39 eV. That share is 1/ε∞, with ε∞ = 4.28 from r²SCAN's linear response for S1, since this one's own ε∞ wasn't calculated. Adding the shift gives 4.36 eV.

S8, an ordered state, has 20 atoms in the cell that was calculated.
Its relaxation, from the learned potential's structure, with the volume in Å³/atom, the pressure in GPa, the largest force in eV/Å and the energy in meV/atom above the last step's:
19.173 +0.46 0.057 +0.31
19.559 -0.53 0.062 +0.61
19.328 -0.04 0.021 +0.01
19.325 -0.02 0.005 0.00
Relaxed:
Pm; a 5.990, b 4.021, c 16.068, α 90.0, β 92.9, γ 90.0
Sr 1a 0.035 0.000 0.149
Sr 1b 0.585 0.500 0.515
Sr 1a 0.099 0.000 0.648
Sr 1b 0.523 0.500 0.786
Sr 1b 0.652 0.500 0.288
Sr 1b 0.518 0.500 0.016
Sr 1a 0.093 0.000 0.878
Sr 1a 0.164 0.000 0.376
H 1a 0.733 0.000 0.424
H 1b 0.208 0.500 0.240
H 1b 0.953 0.500 0.740
H 1a 0.663 0.000 0.925
S 1a 0.533 0.000 0.155
S 1a 0.603 0.000 0.653
S 1b 0.013 0.500 0.011
S 1b 0.081 0.500 0.509
N 1a 0.573 0.000 0.397
N 1a 0.502 0.000 0.899
N 1b 0.055 0.500 0.267
N 1b 0.114 0.500 0.766
Sr has 5 or 6 S/N at 2.45–3.02 Å; H has 1 N at 1.03–1.04 Å.
By those neighbours, the Sr polyhedra share corners and edges with one another and form a three-dimensional network; no two H share an anion. All the bonds between cations and anions together form a three-dimensional network.

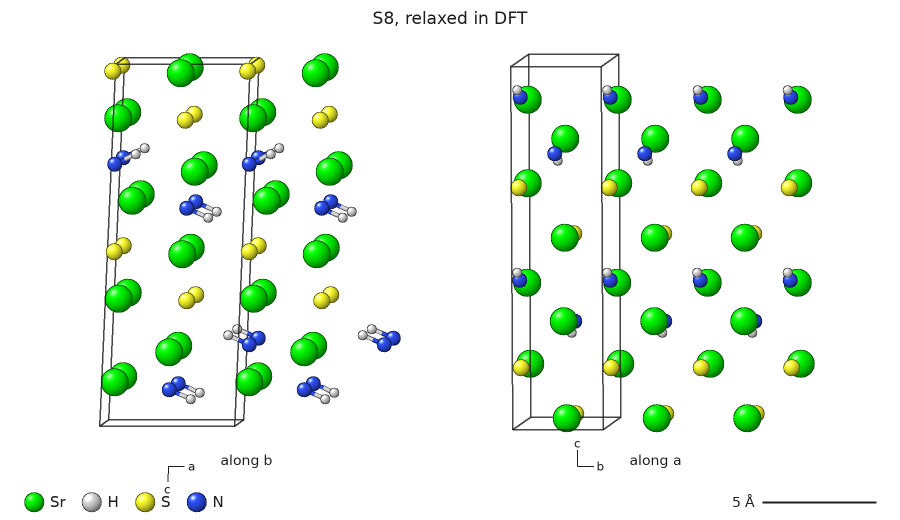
S8, relaxed in DFT, seen along b (left) and along a (right), with its conventional cell outlined. The bonds of Sr are left out.

Volume 19.33 Å³/atom. Energy +1.7 meV/atom above DFT's lowest, where the learned potential had +1.3 above its own lowest of these.
On the final k-mesh, 6×4×2, the largest force is 0.005 eV/Å.
The gap is 2.77 eV, and direct to within 0.005 eV.
The valence top lies at Γ, and is 65% N p, 24% S p, 4% Sr d and 3% Sr f. Its inverse masses along x, y and z are 0.34, 3.06 and 0.95 per electron mass.
The conduction bottom lies at Γ, and is 97% Sr d. Its inverse masses along x, y and z are 0.76, 3.11 and 2.98 per electron mass.
The relaxation and the bands in r²SCAN+rVV10 took 4.44 CPU core-hours.
In our DFT code, on that code's own k-mesh, r²SCAN without rVV10 gives a gap of 2.81 eV and the hybrid with 23.4% exact exchange 4.33 eV. That share is 1/ε∞, with ε∞ = 4.27 from r²SCAN's linear response for S3, since this one's own ε∞ wasn't calculated. Adding the shift gives 4.30 eV.
The bands nearest the valence top, in eV from it:
Γ: -0.70 -0.63 -0.47 -0.36 -0.21 -0.15 -0.12 0.00 2.77 3.08 3.76 3.96 4.09 4.25 4.32 4.70
Z: -0.88 -0.88 -0.61 -0.61 -0.40 -0.39 -0.37 -0.37 2.78 2.79 3.20 3.20 3.99 4.00 4.48 4.50
D: -0.76 -0.76 -0.70 -0.70 -0.42 -0.39 -0.38 -0.36 2.86 2.86 3.05 3.06 4.19 4.20 4.39 4.40
B: -0.50 -0.45 -0.40 -0.35 -0.33 -0.29 -0.20 -0.09 3.15 3.20 3.27 3.59 4.09 4.16 4.85 4.98
A: -0.60 -0.52 -0.49 -0.42 -0.37 -0.31 -0.30 -0.23 3.62 3.89 3.89 4.16 4.48 4.85 4.87 5.12
E: -0.83 -0.83 -0.74 -0.74 -0.53 -0.53 -0.44 -0.44 4.58 4.60 4.85 4.90 4.94 4.96 5.19 5.30
C_2: -0.86 -0.86 -0.71 -0.71 -0.53 -0.53 -0.45 -0.44 4.58 4.60 4.76 4.80 5.04 5.12 5.24 5.35
Y_2: -0.82 -0.77 -0.49 -0.46 -0.25 -0.22 -0.21 -0.15 3.40 3.66 4.23 4.55 4.60 4.74 4.78 5.02
0.5 of the way from Γ to Z: -0.69 -0.63 -0.55 -0.51 -0.43 -0.39 -0.34 -0.31 3.24 3.38 3.68 3.79 3.87 4.21 4.22 4.68
0.5 of the way from Z to D: -0.83 -0.83 -0.64 -0.64 -0.41 -0.40 -0.38 -0.36 2.81 2.82 3.13 3.13 4.08 4.09 4.45 4.46
0.5 of the way from D to B: -0.71 -0.63 -0.50 -0.46 -0.44 -0.43 -0.37 -0.30 3.25 3.31 3.69 3.88 3.96 4.32 4.40 4.49
0.5 of the way from B to Γ: -0.68 -0.56 -0.42 -0.30 -0.25 -0.23 -0.19 -0.03 2.88 3.16 3.59 3.69 4.09 4.19 4.72 4.80
0.5 of the way from Γ to A: -0.74 -0.62 -0.44 -0.34 -0.31 -0.26 -0.24 -0.10 3.05 3.73 3.79 4.02 4.40 4.68 4.73 4.88
0.5 of the way from A to E: -0.72 -0.69 -0.64 -0.62 -0.58 -0.49 -0.45 -0.42 4.57 4.65 4.80 4.82 4.99 5.00 5.13 5.37
0.5 of the way from E to Z: -0.82 -0.81 -0.67 -0.67 -0.46 -0.45 -0.41 -0.41 3.35 3.38 3.66 3.75 4.29 4.48 4.75 4.91
0.5 of the way from Z to C_2: -0.83 -0.83 -0.66 -0.66 -0.45 -0.45 -0.41 -0.41 3.34 3.34 3.76 3.78 4.28 4.28 4.88 4.91
0.5 of the way from C_2 to Y_2: -0.71 -0.68 -0.66 -0.59 -0.56 -0.52 -0.46 -0.42 4.46 4.61 4.69 4.93 4.96 5.08 5.28 5.39
0.5 of the way from Y_2 to Γ: -0.75 -0.74 -0.49 -0.41 -0.22 -0.20 -0.18 -0.07 2.97 3.71 3.95 4.18 4.29 4.45 4.65 4.91
The density of states per eV and atom, smeared by 0.1 eV, against the energy in eV from the valence top. An orbital's share counts only what lies in the atoms' spheres. Energies with no states are left out. Columns: total, H s, N s, N p, S p, Sr d.
-4.4: 0.04 0.01 0.00 0.01 0.00 0.00
-4.2: 0.47 0.07 0.04 0.16 0.00 0.02
-4.0: 0.82 0.13 0.06 0.29 0.00 0.03
-3.8: 0.55 0.09 0.04 0.20 0.00 0.02
-3.6: 0.12 0.02 0.01 0.04 0.00 0.00
-2.6: 0.05 0.00 0.00 0.00 0.01 0.00
-2.4: 0.37 0.00 0.00 0.02 0.06 0.01
-2.2: 0.62 0.00 0.00 0.03 0.11 0.02
-2.0: 0.73 0.00 0.00 0.03 0.13 0.02
-1.8: 0.61 0.00 0.00 0.03 0.11 0.03
-1.6: 1.15 0.00 0.00 0.05 0.23 0.06
-1.4: 1.05 0.00 0.00 0.03 0.22 0.06
-1.2: 0.76 0.00 0.00 0.03 0.16 0.04
-1.0: 0.55 0.00 0.00 0.05 0.11 0.03
-0.8: 0.76 0.00 0.00 0.24 0.05 0.05
-0.6: 1.38 0.00 0.00 0.55 0.05 0.08
-0.4: 1.46 0.00 0.00 0.61 0.05 0.08
-0.2: 0.45 0.00 0.00 0.17 0.03 0.02
0.0: 0.06 0.00 0.00 0.02 0.01 0.00
2.6: 0.01 0.00 0.00 0.00 0.00 0.00
2.8: 0.05 0.00 0.00 0.00 0.00 0.02
3.0: 0.10 0.00 0.00 0.00 0.00 0.03
3.2: 0.12 0.00 0.00 0.00 0.00 0.04
3.4: 0.24 0.00 0.00 0.01 0.00 0.08
3.6: 0.31 0.00 0.00 0.01 0.00 0.10
3.8: 0.37 0.00 0.00 0.01 0.00 0.11
4.0: 0.41 0.00 0.01 0.01 0.01 0.12
4.2: 0.33 0.00 0.00 0.01 0.00 0.11
4.4: 0.44 0.00 0.00 0.02 0.01 0.14
4.6: 0.51 0.00 0.00 0.02 0.01 0.16
4.8: 0.63 0.00 0.01 0.03 0.01 0.19
5.0: 0.58 0.00 0.01 0.03 0.01 0.17
5.2: 0.57 0.00 0.01 0.03 0.01 0.17
5.4: 0.59 0.00 0.01 0.03 0.01 0.19
5.6: 0.67 0.00 0.01 0.03 0.01 0.24
5.8: 0.68 0.00 0.01 0.03 0.01 0.24
6.0: 0.71 0.00 0.01 0.03 0.02 0.25
6.2: 0.73 0.00 0.01 0.04 0.02 0.27
6.4: 0.70 0.00 0.01 0.03 0.01 0.27
6.6: 0.74 0.00 0.01 0.03 0.01 0.31

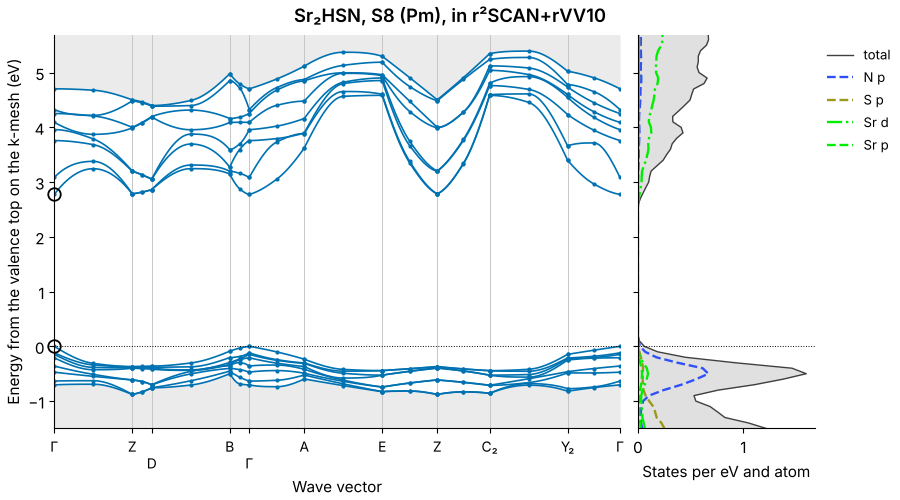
Bands and density of states of S8, in its cell of 20 atoms. The gap is 2.77 eV and direct. The valence top lies at Γ with most weight on N p, and the conduction bottom at Γ with most on Sr d. Dots are calculated levels and lines join them in order of energy; only 16 bands round the valence top were kept, and any others lie in the grey areas. Rings mark the band edges.

S87, an ordered state, has 20 atoms in the cell that was calculated.
Relaxed:
P21/m; a 5.933, b 4.040, c 16.193, α 90.0, β 94.7, γ 90.0
Sr 2e 0.235 0.750 0.432
Sr 2e 0.265 0.750 0.162
Sr 2e 0.697 0.250 0.068
Sr 2e 0.294 0.750 0.703
H 2e 0.843 0.750 0.209
H 2e 0.880 0.750 0.989
S 2e 0.203 0.250 0.295
S 2e 0.265 0.250 0.567
N 2e 0.734 0.750 0.949
N 2e 0.682 0.750 0.180
Sr has 5 or 6 S/N at 2.47–3.00 Å; H has 1 N at 1.03–1.04 Å.
By those neighbours, the Sr polyhedra share corners and edges with one another and form a three-dimensional network; no two H share an anion. All the bonds between cations and anions together form a three-dimensional network.
Volume 19.34 Å³/atom. Energy +8.2 meV/atom above DFT's lowest, where the learned potential had +8.0 above its own lowest of these.
On the final k-mesh, 6×4×2, the largest force is 0.006 eV/Å.
The gap is 2.49 eV, and the smallest direct one 2.58 eV.
The valence top lies at Γ, and is 76% N p, 14% S p, 3% Sr d and 3% Sr f. Its inverse masses along x, y and z are 0.38, 2.91 and 1.07 per electron mass.
The conduction bottom lies at Z, and is 94% Sr d and 3% N p, 2-fold degenerate or nearly so. Its inverse masses along x, y and z, as a mean over those bands, are 2.62, 1.60 and 1.39 per electron mass.
The relaxation and the bands in r²SCAN+rVV10 took 5.64 CPU core-hours.
In our DFT code, on that code's own k-mesh, r²SCAN without rVV10 gives a gap of 2.53 eV and the hybrid with 23.4% exact exchange 4.05 eV. That share is 1/ε∞, with ε∞ = 4.28 from r²SCAN's linear response for S1, since this one's own ε∞ wasn't calculated. Adding the shift gives 4.02 eV.
The r²SCAN and hybrid runs together took 0.13 CPU core-hours.
